# The electronic structure of MnSnN6O18, state by state

The nominal charges in MnSnN6O18 are Mn +4, Sn +2, N +5 and O -2. A search with a learned interatomic potential found its low states, of which a few were chosen to stand for the rest. The states were relaxed in DFT (VASP 6.6.1, r²SCAN+rVV10, PAW, a cutoff of 600 eV, no spin-orbit coupling and no U), keeping their symmetry. They were picked by the potential's energies, as the lowest states of the close polymorphs and of some unlike ones, with samples of the orderings, so some low states are left out. The relaxations used a coarser k-mesh than the final energies and bands. Spins started parallel, so other magnetic orders weren't tried here. A structure is given by its space group, its conventional cell in Å and degrees, and one atom of each site, with its Wyckoff position and fractional coordinates. Wave vectors and meshes refer to the primitive cell that was calculated, which isn't always the one printed. An atom's neighbours are those within 1.2 times the distance of its nearest, with each distance scaled by the two atoms' covalent radii, and any within the sum of those radii.

F1-1, one ordering of polymorph F1, has 26 atoms in the cell that was calculated.
Its relaxation, from the learned potential's structure, with the volume in Å³/atom, the pressure in GPa, the largest force in eV/Å and the energy in meV/atom above the last step's:
11.425 +0.72 0.283 +1.55
11.198 +1.23 0.289 +1.57
11.288 -0.13 0.081 +0.02
11.267 -0.19 0.063 +0.17
11.292 -0.12 0.050 -0.05
11.288 -0.16 0.020 0.00
Relaxed:
P3; a 8.211, b 8.211, c 5.026, α 90.0, β 90.0, γ 120.0
Mn 1a 0.000 0.000 0.627
Sn 1c 0.667 0.333 0.620
N 3d 0.340 0.998 0.862
N 3d 0.665 0.998 0.377
O 3d 0.165 0.921 0.869
O 3d 0.426 0.916 0.865
O 3d 0.248 0.159 0.390
O 3d 0.261 0.429 0.358
O 3d 0.579 0.099 0.377
O 3d 0.757 0.571 0.857
Mn has 6 O at 2.15 Å; Sn has 6 O at 2.08 Å; N has 3 O at 1.19–1.34 Å.
By those neighbours, no two Mn share an anion; no two Sn share an anion; no two N share an anion. All the bonds between cations and anions together form sheets.

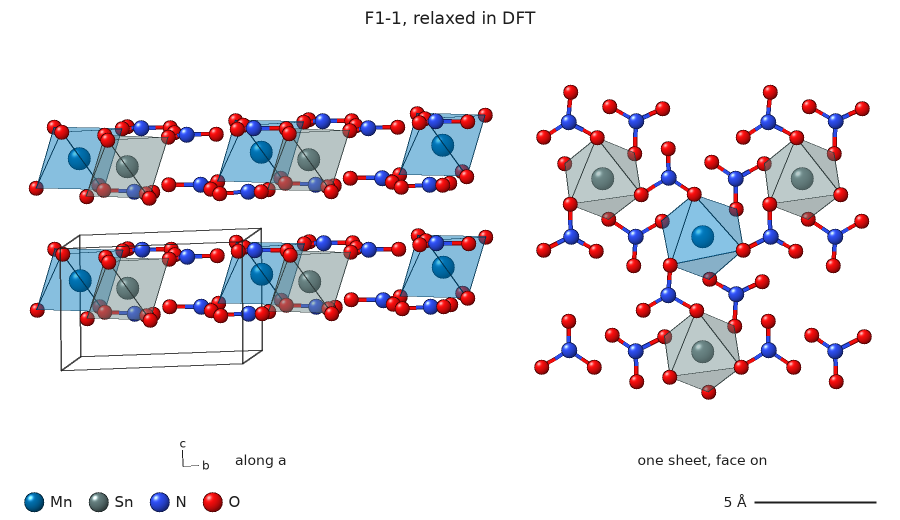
F1-1, relaxed in DFT, seen along a (left) and as one sheet, face on (right), with its conventional cell outlined. Polyhedra are drawn round Mn and Sn.

Volume 11.29 Å³/atom. Energy +1.9 meV/atom above DFT's lowest, where the learned potential had +2.4 above its own lowest of these.
On the final k-mesh, 5×3×3, the largest force is 0.020 eV/Å.
The gap is 1.88 eV, and the smallest direct one 1.98 eV.
The valence top lies at k = (0.400, 0.000, 0.000) in the calculated cell's axes in the up spin, and is 62% Mn d and 34% O p. Its inverse masses along x, y and z are 0.04, 0.04 and 0.05 per electron mass.
The conduction bottom lies at Γ in the down spin, and is 38% N p, 37% O p, 11% Sn s, 5% Mn d and 3% O d. Its inverse masses along x, y and z are 0.90, 0.90 and 0.12 per electron mass.
The net moment's size is 5.00 μB for the 26 atoms, with Mn 4.39 in the atoms' spheres.
The relaxation and the bands in r²SCAN+rVV10 took 1147 s on 16 CPU cores (AMD EPYC).
The bands nearest the valence top, in eV from it, for the up spin:
Γ: -1.84 -1.44 -1.44 -1.39 -1.34 -1.33 -0.02 -0.02 1.96 3.04 3.04 3.12 3.18 3.18 3.50 6.37
M: -1.71 -1.56 -1.51 -1.44 -1.41 -1.22 -0.04 -0.01 2.28 2.62 2.84 3.17 3.21 3.29 3.79 6.17
K: -1.76 -1.66 -1.49 -1.43 -1.41 -1.22 -0.04 -0.01 2.34 2.66 2.71 3.18 3.20 3.32 3.82 6.20
A: -1.84 -1.41 -1.41 -1.33 -1.33 -1.31 0.00 0.00 2.01 2.56 2.97 2.97 3.18 3.18 4.00 6.56
L: -1.69 -1.60 -1.52 -1.45 -1.39 -1.25 -0.03 -0.01 2.28 2.75 2.85 2.88 2.97 3.11 4.09 6.68
H: -1.71 -1.64 -1.52 -1.46 -1.40 -1.26 -0.04 -0.01 2.32 2.77 2.79 2.92 2.97 3.05 4.10 6.71
H_2: -1.71 -1.64 -1.52 -1.46 -1.40 -1.26 -0.04 -0.01 2.32 2.77 2.79 2.92 2.97 3.05 4.10 6.71
0.5 of the way from Γ to M: -1.71 -1.51 -1.45 -1.43 -1.40 -1.27 -0.03 -0.01 2.08 2.85 2.92 3.14 3.20 3.26 3.66 6.24
0.5 of the way from M to K: -1.75 -1.59 -1.51 -1.43 -1.41 -1.22 -0.04 -0.01 2.31 2.63 2.78 3.17 3.20 3.31 3.81 6.18
0.5 of the way from K to Γ: -1.67 -1.53 -1.47 -1.42 -1.41 -1.26 -0.03 -0.01 2.12 2.83 2.87 3.15 3.20 3.27 3.69 6.22
0.5 of the way from Γ to A: -1.83 -1.43 -1.42 -1.35 -1.35 -1.32 -0.02 -0.01 1.98 2.76 2.97 3.04 3.14 3.21 3.83 6.49
0.5 of the way from A to L: -1.73 -1.50 -1.45 -1.39 -1.38 -1.27 -0.02 -0.01 2.13 2.67 2.88 2.92 3.11 3.14 4.04 6.64
0.5 of the way from L to H: -1.72 -1.58 -1.54 -1.45 -1.39 -1.25 -0.04 -0.01 2.29 2.75 2.84 2.87 2.98 3.08 4.09 6.70
0.5 of the way from H to A: -1.70 -1.52 -1.48 -1.40 -1.38 -1.26 -0.02 -0.01 2.16 2.70 2.86 2.90 3.10 3.12 4.05 6.66
0.5 of the way from L to M: -1.70 -1.58 -1.51 -1.44 -1.41 -1.24 -0.04 -0.01 2.28 2.66 2.87 2.99 3.08 3.21 3.96 6.43
0.5 of the way from H to K: -1.73 -1.67 -1.50 -1.45 -1.39 -1.23 -0.02 -0.01 2.35 2.65 2.73 2.98 3.07 3.25 4.03 6.38
0.5 of the way from K to H_2: -1.75 -1.62 -1.51 -1.44 -1.42 -1.25 -0.05 -0.01 2.31 2.73 2.77 3.07 3.13 3.13 3.92 6.52
The bands nearest the valence top, in eV from it, for the down spin:
Γ: -2.52 -2.45 -2.24 -1.93 -1.45 -1.45 -1.30 -1.29 1.88 2.84 2.84 3.12 3.12 3.18 3.42 3.96
M: -2.47 -2.40 -1.86 -1.73 -1.71 -1.49 -1.47 -1.40 2.29 2.53 2.89 2.95 3.00 3.25 3.67 3.99
K: -2.45 -2.44 -1.80 -1.67 -1.64 -1.63 -1.50 -1.43 2.37 2.60 2.68 2.95 3.07 3.25 3.70 3.99
A: -2.43 -2.43 -2.26 -2.01 -1.47 -1.47 -1.29 -1.29 1.95 2.62 2.84 2.84 3.10 3.10 3.79 3.97
L: -2.49 -2.45 -1.89 -1.73 -1.68 -1.54 -1.47 -1.41 2.28 2.65 2.70 2.87 2.92 2.98 3.88 3.99
H: -2.48 -2.46 -1.85 -1.65 -1.61 -1.60 -1.53 -1.47 2.32 2.67 2.77 2.79 2.86 2.97 3.89 3.99
H_2: -2.48 -2.46 -1.85 -1.65 -1.61 -1.60 -1.53 -1.47 2.32 2.67 2.77 2.79 2.86 2.97 3.89 3.99
0.5 of the way from Γ to M: -2.52 -2.39 -2.12 -1.85 -1.53 -1.46 -1.37 -1.35 2.03 2.75 2.85 3.01 3.07 3.22 3.57 3.98
0.5 of the way from M to K: -2.46 -2.42 -1.84 -1.71 -1.69 -1.53 -1.49 -1.41 2.32 2.55 2.79 2.95 3.05 3.25 3.68 3.99
0.5 of the way from K to Γ: -2.51 -2.39 -2.08 -1.82 -1.54 -1.48 -1.38 -1.37 2.08 2.74 2.83 2.97 3.08 3.22 3.60 3.98
0.5 of the way from Γ to A: -2.46 -2.40 -2.28 -1.97 -1.46 -1.45 -1.30 -1.28 1.91 2.81 2.82 2.88 3.06 3.15 3.69 3.97
0.5 of the way from A to L: -2.51 -2.45 -2.10 -1.90 -1.53 -1.49 -1.37 -1.35 2.09 2.65 2.78 2.88 2.99 3.04 3.85 3.98
0.5 of the way from L to H: -2.48 -2.46 -1.87 -1.71 -1.65 -1.54 -1.51 -1.43 2.30 2.66 2.73 2.83 2.91 2.96 3.89 3.99
0.5 of the way from H to A: -2.51 -2.46 -2.06 -1.87 -1.55 -1.50 -1.39 -1.37 2.13 2.66 2.76 2.90 2.96 3.02 3.86 3.98
0.5 of the way from L to M: -2.45 -2.42 -1.87 -1.73 -1.70 -1.51 -1.47 -1.40 2.29 2.57 2.79 2.92 2.97 3.10 3.80 3.99
0.5 of the way from H to K: -2.48 -2.46 -1.81 -1.66 -1.63 -1.63 -1.51 -1.44 2.38 2.64 2.72 2.81 2.97 3.09 3.79 3.99
0.5 of the way from K to H_2: -2.44 -2.43 -1.83 -1.66 -1.61 -1.60 -1.52 -1.45 2.32 2.61 2.69 2.90 3.00 3.14 3.84 3.99
The density of states per eV and atom, smeared by 0.1 eV, against the energy in eV from the valence top. An orbital's share counts only what lies in the atoms' spheres. Energies with no states are left out. Columns: total, N p, O p, Mn d, Sn p, up, down.
-8.0: 0.21 0.05 0.10 0.00 0.00 0.07 0.14
-5.8: 0.02 0.00 0.01 0.00 0.00 0.01 0.01
-5.6: 0.22 0.01 0.11 0.00 0.00 0.12 0.10
-5.4: 0.15 0.01 0.07 0.00 0.00 0.06 0.08
-4.8: 0.11 0.00 0.07 0.00 0.01 0.09 0.02
-4.6: 0.62 0.01 0.40 0.01 0.03 0.35 0.27
-4.4: 0.42 0.01 0.28 0.01 0.02 0.15 0.27
-4.2: 0.25 0.00 0.16 0.01 0.00 0.20 0.05
-4.0: 0.53 0.01 0.36 0.01 0.00 0.26 0.28
-3.8: 0.58 0.01 0.39 0.02 0.00 0.35 0.23
-3.6: 0.82 0.01 0.57 0.02 0.00 0.42 0.41
-3.4: 1.11 0.01 0.79 0.02 0.00 0.55 0.55
-3.2: 0.93 0.01 0.67 0.02 0.00 0.43 0.50
-3.0: 0.91 0.01 0.67 0.02 0.00 0.50 0.41
-2.8: 1.04 0.01 0.79 0.02 0.00 0.49 0.55
-2.6: 1.03 0.00 0.80 0.01 0.00 0.50 0.54
-2.4: 0.49 0.00 0.38 0.00 0.00 0.15 0.34
-2.2: 0.17 0.00 0.12 0.01 0.00 0.11 0.05
-2.0: 0.40 0.00 0.28 0.04 0.00 0.26 0.14
-1.8: 0.47 0.00 0.32 0.06 0.00 0.29 0.19
-1.6: 0.71 0.00 0.51 0.07 0.00 0.37 0.34
-1.4: 0.91 0.00 0.57 0.19 0.00 0.51 0.39
-1.2: 0.23 0.00 0.12 0.08 0.00 0.18 0.06
-1.0: 0.01 0.00 0.00 0.00 0.00 0.01 0.00
-0.2: 0.06 0.00 0.02 0.04 0.00 0.06 0.00
0.0: 0.30 0.00 0.09 0.18 0.00 0.30 0.00
0.2: 0.03 0.00 0.01 0.02 0.00 0.03 0.00
1.8: 0.01 0.00 0.00 0.00 0.00 0.00 0.01
2.0: 0.08 0.02 0.03 0.00 0.00 0.04 0.04
2.2: 0.22 0.06 0.08 0.00 0.00 0.12 0.10
2.4: 0.08 0.02 0.03 0.00 0.00 0.04 0.04
2.6: 0.24 0.08 0.09 0.01 0.00 0.08 0.16
2.8: 0.58 0.19 0.23 0.02 0.01 0.27 0.31
3.0: 0.64 0.20 0.27 0.02 0.00 0.29 0.35
3.2: 0.40 0.12 0.18 0.01 0.00 0.28 0.13
3.4: 0.06 0.02 0.03 0.00 0.00 0.05 0.02
3.6: 0.07 0.01 0.02 0.01 0.00 0.01 0.05
3.8: 0.22 0.02 0.06 0.06 0.00 0.07 0.15
4.0: 0.37 0.02 0.06 0.19 0.00 0.09 0.29
4.2: 0.16 0.01 0.03 0.08 0.00 0.02 0.14
4.4: 0.13 0.01 0.02 0.09 0.00 0.00 0.13
4.6: 0.01 0.00 0.00 0.01 0.00 0.00 0.01
5.2: 0.12 0.00 0.01 0.09 0.00 0.00 0.12
5.4: 0.25 0.01 0.03 0.19 0.00 0.00 0.25
5.6: 0.01 0.00 0.00 0.01 0.00 0.00 0.01
6.2: 0.05 0.00 0.01 0.00 0.00 0.04 0.00
6.4: 0.13 0.01 0.03 0.00 0.01 0.08 0.05
6.6: 0.31 0.02 0.07 0.00 0.04 0.17 0.14
6.8: 0.39 0.03 0.09 0.00 0.06 0.18 0.21
7.0: 0.23 0.02 0.05 0.00 0.04 0.12 0.11
7.2: 0.20 0.02 0.04 0.00 0.02 0.13 0.07
7.4: 0.17 0.01 0.05 0.00 0.01 0.09 0.08
7.6: 0.32 0.03 0.10 0.00 0.01 0.15 0.18
7.8: 0.29 0.02 0.09 0.00 0.00 0.14 0.15
8.0: 0.12 0.01 0.04 0.00 0.00 0.05 0.07
8.2: 0.12 0.01 0.03 0.00 0.00 0.05 0.07
8.4: 0.14 0.01 0.04 0.00 0.00 0.09 0.05
8.6: 0.13 0.01 0.04 0.00 0.01 0.06 0.07
8.8: 0.11 0.01 0.02 0.00 0.01 0.06 0.05
9.0: 0.18 0.01 0.04 0.00 0.01 0.08 0.09
9.2: 0.21 0.01 0.05 0.00 0.02 0.14 0.07
9.4: 0.27 0.01 0.07 0.00 0.02 0.13 0.14
9.6: 0.26 0.01 0.06 0.00 0.02 0.13 0.13
9.8: 0.20 0.01 0.05 0.00 0.02 0.07 0.13
10.0: 0.24 0.01 0.05 0.00 0.02 0.14 0.10
10.2: 0.24 0.02 0.05 0.00 0.01 0.13 0.12
10.4: 0.32 0.03 0.06 0.00 0.01 0.18 0.14
10.6: 0.34 0.04 0.06 0.00 0.01 0.15 0.19
10.8: 0.33 0.03 0.06 0.00 0.02 0.17 0.17
11.0: 0.32 0.03 0.06 0.00 0.02 0.15 0.17
11.2: 0.39 0.04 0.07 0.00 0.02 0.20 0.19
11.4: 0.42 0.04 0.07 0.00 0.02 0.21 0.20
11.6: 0.38 0.04 0.06 0.00 0.02 0.18 0.20
11.8: 0.33 0.03 0.05 0.00 0.01 0.16 0.17
12.0: 0.33 0.04 0.05 0.00 0.01 0.19 0.14
12.2: 0.29 0.04 0.05 0.00 0.01 0.16 0.13

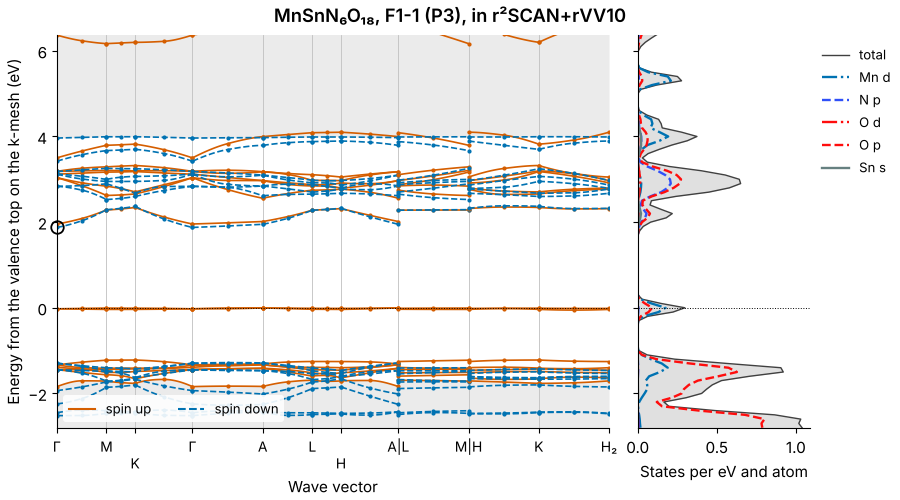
Bands and density of states of F1-1, in its cell of 26 atoms. The gap is 1.88 eV and indirect. The valence top lies at k = (0.40, 0.00, 0.00) in the calculated cell's axes with most weight on Mn d, and the conduction bottom at Γ with most on N p. Dots are calculated levels and lines join them in order of energy; only 16 bands round the valence top were kept for each spin, and any others lie in the grey areas. A ring marks the conduction bottom.

F1-SQS, a special quasirandom structure of polymorph F1, has 52 atoms in the cell that was calculated.
Relaxed:
P-1; a 8.189, b 9.593, c 9.615, α 62.9, β 65.1, γ 64.8
Mn 2i 0.828 0.923 0.428
Sn 2i 0.165 0.589 0.088
N 2i 0.830 0.627 0.367
N 2i 0.830 0.704 0.961
N 2i 0.498 0.536 0.796
N 2i 0.171 0.875 0.128
N 2i 0.829 0.212 0.463
N 2i 0.509 0.037 0.289
O 2i 0.757 0.704 0.462
O 2i 0.752 0.587 0.317
O 2i 0.341 0.736 0.501
O 2i 0.997 0.909 0.173
O 2i 0.684 0.417 0.151
O 2i 0.586 0.581 0.848
O 2i 0.265 0.922 0.153
O 2i 0.425 0.537 0.296
O 2i 0.665 0.755 0.999
O 2i 0.075 0.752 0.489
O 2i 0.935 0.749 0.993
O 2i 0.023 0.581 0.322
O 2i 0.263 0.774 0.038
O 2i 0.592 0.952 0.204
O 2i 0.924 0.604 0.877
O 2i 0.670 0.910 0.669
O 2i 0.595 0.080 0.341
O 2i 0.921 0.120 0.375
Mn has 6 O at 2.08–2.28 Å; Sn has 6 O at 2.03–2.13 Å; N has 3 O at 1.18–1.37 Å.
By those neighbours, no two Mn share an anion; no two Sn share an anion; no two N share an anion. All the bonds between cations and anions together form sheets.
Volume 11.23 Å³/atom. Energy +28.0 meV/atom above DFT's lowest, where the learned potential had +30.4 above its own lowest of these.
On the final k-mesh, 3×3×3, the largest force is 0.039 eV/Å.
The gap is 0.12 eV, and the smallest direct one 0.12 eV.
The valence top lies at k = (0.000, 0.333, 0.333) in the calculated cell's axes in the up spin, and is 52% Mn d and 44% O p. Its inverse masses along x, y and z are 0.18, 0.02 and 0.02 per electron mass.
The conduction bottom lies at k = (0.000, 0.000, 0.000) in the calculated cell's axes in the up spin, and is 45% O p, 27% N p, 14% Sn s, 5% O s and 4% Mn d. Its inverse masses along x, y and z are 0.82, 0.02 and 0.15 per electron mass.
The net moment's size is 10.00 μB for the 52 atoms, with Mn 4.36 in the atoms' spheres.
The relaxation and the bands in r²SCAN+rVV10 took 19009 s on 16 CPU cores (AMD EPYC).

F2-1, one ordering of polymorph F2, has 52 atoms in the cell that was calculated.
Its relaxation, from the learned potential's structure, with the volume in Å³/atom, the pressure in GPa, the largest force in eV/Å and the energy in meV/atom above the last step's:
12.978 +0.85 0.324 +1.55
12.720 +1.24 0.338 +2.04
12.981 -0.33 0.285 +0.98
13.016 -0.80 0.610 +1.65
13.029 -0.23 0.156 +0.78
12.960 +0.09 0.169 +0.44
12.966 -0.08 0.098 +0.27
13.003 -0.28 0.141 +0.28
13.001 -0.17 0.069 +0.18
13.010 -0.21 0.104 +0.26
12.992 -0.19 0.093 +0.12
12.961 -0.16 0.132 +0.13
12.958 -0.18 0.105 +0.08
12.958 -0.21 0.153 +0.07
12.950 -0.21 0.203 0.00
12.910 -0.37 0.629 +0.04
12.897 -0.08 0.277 0.00
The relaxation didn't finish. Its last structure:
P1; a 6.759, b 8.574, c 12.079, α 89.0, β 73.9, γ 85.8
Mn 0.022 0.778 0.759
Mn 0.996 0.249 0.249
Sn 0.515 0.257 0.751
Sn 0.491 0.745 0.253
N 0.741 0.255 0.500
N 0.155 0.076 0.733
N 0.648 0.923 0.680
N 0.256 0.750 0.500
N 0.850 0.933 0.232
N 0.365 0.080 0.328
N 0.737 0.746 0.007
N 0.136 0.561 0.267
N 0.613 0.410 0.180
N 0.250 0.243 0.995
N 0.873 0.449 0.727
N 0.377 0.581 0.838
O 0.257 0.203 0.326
O 0.843 0.969 0.136
O 0.127 0.824 0.466
O 0.239 0.707 0.601
O 0.769 0.805 0.280
O 0.760 0.802 0.679
O 0.860 0.158 0.526
O 0.226 0.213 0.729
O 0.531 0.944 0.620
O 0.661 0.032 0.752
O 0.097 0.035 0.652
O 0.767 0.319 0.405
O 0.567 0.301 0.575
O 0.145 0.993 0.819
O 0.469 0.055 0.394
O 0.436 0.705 0.429
O 0.931 0.009 0.292
O 0.364 0.975 0.250
O 0.270 0.705 0.842
O 0.880 0.476 0.627
O 0.136 0.341 0.966
O 0.214 0.177 0.090
O 0.788 0.322 0.778
O 0.725 0.288 0.178
O 0.856 0.653 0.036
O 0.211 0.693 0.225
O 0.494 0.431 0.122
O 0.627 0.518 0.253
O 0.052 0.492 0.205
O 0.770 0.813 0.912
O 0.553 0.783 0.076
O 0.152 0.514 0.359
O 0.478 0.547 0.905
O 0.430 0.196 0.924
O 0.942 0.530 0.789
O 0.382 0.485 0.753
Mn has 6 or 7 O at 2.12–2.55 Å; Sn has 6 O at 2.08–2.10 Å; N has 3 O at 1.21–1.33 Å.
By those neighbours, no two Mn share an anion; no two Sn share an anion; no two N share an anion. All the bonds between cations and anions together form a three-dimensional network.

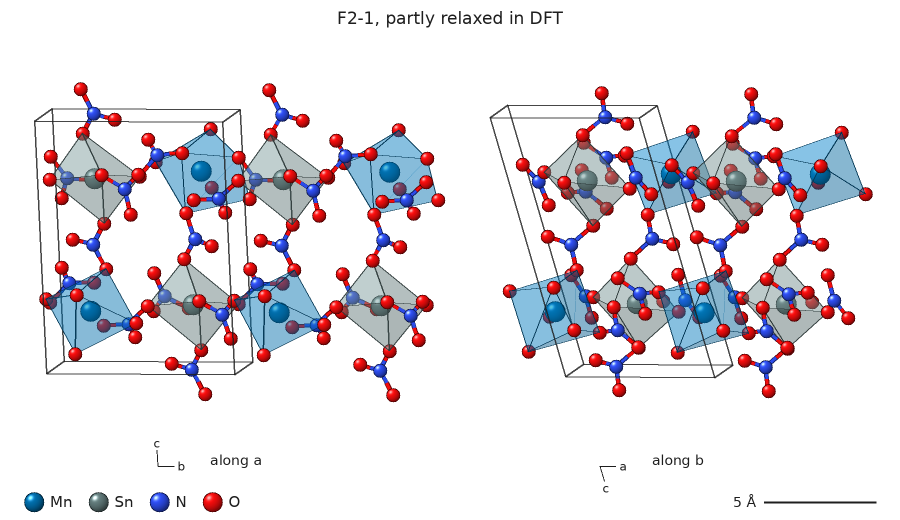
F2-1, partly relaxed in DFT, seen along a (left) and along b (right), with its conventional cell outlined. Polyhedra are drawn round Mn and Sn.

Volume 12.90 Å³/atom. Energy +8.7 meV/atom above DFT's lowest, where the learned potential had +4.9 above its own lowest of these.
On the final k-mesh, 4×3×2, the largest force is 0.285 eV/Å.
The gap is 2.13 eV, and the smallest direct one 2.21 eV.
The valence top lies at k = (0.500, 0.333, 0.500) in the calculated cell's axes in the up spin, and is 64% Mn d and 32% O p. Its inverse masses along x, y and z are 0.09, 0.08 and 0.17 per electron mass.
The conduction bottom lies at k = (0.500, 0.333, 0.500) in the calculated cell's axes in the down spin, and is 45% O p, 28% N p, 13% Sn s, 7% Mn d and 4% O s. Its inverse masses along x, y and z are 0.36, 0.19 and 0.02 per electron mass.
The net moment's size is 10.00 μB for the 52 atoms, with Mn 4.43 to 4.44 in the atoms' spheres.
The relaxation and the bands in r²SCAN+rVV10 took 6716 s on 16 CPU cores (Intel(R) Xeon(R) Processor), not counting earlier runs of it.
The density of states per eV and atom, smeared by 0.1 eV, against the energy in eV from the valence top. An orbital's share counts only what lies in the atoms' spheres. Energies with no states are left out. Columns: total, N p, O p, Mn d, Sn p, up, down.
-6.4: 0.02 0.00 0.01 0.00 0.00 0.01 0.01
-6.2: 0.25 0.02 0.12 0.00 0.00 0.13 0.11
-6.0: 0.12 0.01 0.05 0.00 0.00 0.05 0.07
-5.2: 0.08 0.00 0.05 0.00 0.01 0.05 0.03
-5.0: 0.35 0.01 0.22 0.00 0.03 0.19 0.16
-4.8: 0.31 0.01 0.19 0.00 0.02 0.13 0.18
-4.6: 0.06 0.00 0.04 0.00 0.00 0.04 0.03
-4.4: 0.25 0.00 0.16 0.02 0.00 0.20 0.05
-4.2: 0.50 0.01 0.33 0.02 0.01 0.29 0.20
-4.0: 0.63 0.01 0.43 0.02 0.00 0.32 0.30
-3.8: 0.88 0.01 0.62 0.02 0.00 0.45 0.44
-3.6: 0.90 0.01 0.64 0.02 0.00 0.43 0.47
-3.4: 0.93 0.01 0.68 0.01 0.00 0.44 0.49
-3.2: 0.99 0.01 0.73 0.01 0.00 0.48 0.50
-3.0: 1.08 0.00 0.82 0.01 0.00 0.54 0.54
-2.8: 1.19 0.00 0.92 0.01 0.00 0.57 0.62
-2.6: 0.65 0.00 0.50 0.01 0.00 0.27 0.38
-2.4: 0.14 0.00 0.10 0.02 0.00 0.09 0.05
-2.2: 0.25 0.00 0.17 0.03 0.00 0.22 0.03
-2.0: 0.60 0.00 0.43 0.05 0.00 0.33 0.27
-1.8: 0.92 0.00 0.67 0.09 0.00 0.45 0.47
-1.6: 0.71 0.00 0.46 0.13 0.00 0.35 0.36
-1.4: 0.21 0.00 0.07 0.11 0.00 0.18 0.03
-1.2: 0.07 0.00 0.03 0.04 0.00 0.07 0.00
-1.0: 0.03 0.00 0.01 0.02 0.00 0.03 0.00
-0.6: 0.05 0.00 0.01 0.03 0.00 0.05 0.00
-0.4: 0.08 0.00 0.02 0.05 0.00 0.08 0.00
-0.2: 0.16 0.00 0.05 0.10 0.00 0.16 0.00
0.0: 0.09 0.00 0.03 0.06 0.00 0.09 0.00
0.2: 0.01 0.00 0.00 0.00 0.00 0.01 0.00
2.0: 0.02 0.00 0.01 0.00 0.00 0.00 0.02
2.2: 0.19 0.04 0.07 0.01 0.00 0.06 0.12
2.4: 0.26 0.06 0.10 0.01 0.00 0.12 0.14
2.6: 0.40 0.13 0.16 0.01 0.00 0.21 0.20
2.8: 0.67 0.22 0.27 0.01 0.00 0.34 0.33
3.0: 0.64 0.21 0.26 0.01 0.00 0.33 0.30
3.2: 0.14 0.05 0.06 0.00 0.00 0.09 0.05
3.4: 0.16 0.03 0.06 0.01 0.00 0.06 0.10
3.6: 0.21 0.03 0.09 0.01 0.00 0.12 0.09
3.8: 0.06 0.00 0.01 0.03 0.00 0.01 0.05
4.0: 0.19 0.01 0.01 0.14 0.00 0.00 0.19
4.2: 0.16 0.01 0.01 0.12 0.00 0.00 0.16
4.4: 0.16 0.01 0.02 0.12 0.00 0.00 0.16
4.6: 0.03 0.00 0.00 0.03 0.00 0.00 0.03
4.8: 0.08 0.00 0.01 0.07 0.00 0.00 0.08
5.0: 0.14 0.00 0.01 0.11 0.00 0.00 0.14
5.2: 0.13 0.00 0.01 0.10 0.00 0.00 0.13
5.4: 0.02 0.00 0.00 0.02 0.00 0.00 0.02
5.8: 0.01 0.00 0.00 0.00 0.00 0.01 0.00
6.0: 0.09 0.01 0.01 0.00 0.01 0.08 0.01
6.2: 0.19 0.02 0.03 0.00 0.02 0.10 0.09
6.4: 0.18 0.01 0.03 0.00 0.02 0.08 0.10
6.6: 0.11 0.01 0.02 0.00 0.01 0.06 0.06
6.8: 0.11 0.00 0.02 0.00 0.01 0.04 0.06
7.0: 0.15 0.00 0.03 0.00 0.02 0.08 0.07
7.2: 0.23 0.01 0.05 0.00 0.04 0.12 0.12
7.4: 0.33 0.01 0.07 0.00 0.07 0.17 0.16
7.6: 0.27 0.01 0.06 0.00 0.05 0.15 0.12
7.8: 0.29 0.01 0.07 0.00 0.03 0.15 0.14
8.0: 0.34 0.01 0.09 0.00 0.02 0.17 0.16
8.2: 0.33 0.02 0.09 0.00 0.01 0.17 0.16
8.4: 0.34 0.01 0.09 0.00 0.01 0.18 0.16
8.6: 0.39 0.02 0.12 0.00 0.00 0.19 0.20
8.8: 0.35 0.01 0.09 0.00 0.00 0.18 0.17
9.0: 0.31 0.01 0.07 0.00 0.00 0.15 0.17
9.2: 0.20 0.01 0.04 0.00 0.00 0.08 0.12
9.4: 0.18 0.01 0.03 0.00 0.00 0.10 0.07
9.6: 0.21 0.02 0.04 0.00 0.01 0.11 0.09
9.8: 0.24 0.02 0.04 0.00 0.01 0.11 0.13
10.0: 0.30 0.02 0.05 0.00 0.01 0.16 0.14
10.2: 0.31 0.02 0.04 0.00 0.01 0.15 0.16
10.4: 0.30 0.02 0.04 0.00 0.00 0.13 0.17
10.6: 0.28 0.02 0.04 0.00 0.01 0.14 0.14
10.8: 0.28 0.02 0.04 0.00 0.01 0.15 0.13
11.0: 0.27 0.02 0.04 0.00 0.01 0.13 0.14

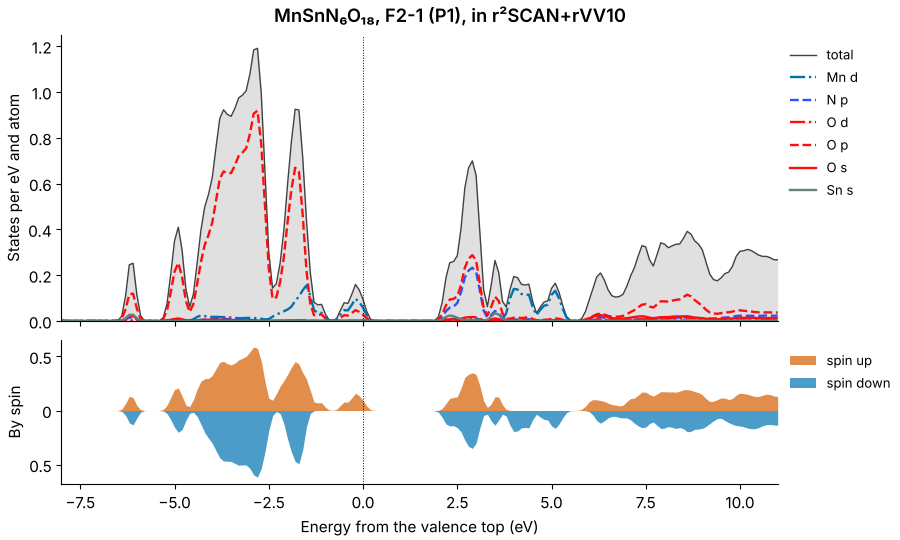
Density of states of F2-1, smeared by 0.1 eV. The gap on the k-mesh is 2.13 eV. The valence top has most weight on Mn d, and the conduction bottom on O p. No bands along a path were calculated for this cell of 52 atoms.

F2-2, an ordering of polymorph F2, has 52 atoms in the cell that was calculated.
Its relaxation, from the learned potential's structure, with the volume in Å³/atom, the pressure in GPa, the largest force in eV/Å and the energy in meV/atom above the last step's:
13.056 +0.84 0.336 +1.81
12.797 +1.23 0.362 +1.92
12.922 -0.10 0.113 +0.21
12.873 -0.41 0.259 +0.77
12.899 -0.07 0.113 +0.07
12.943 -0.15 0.073 +0.11
12.962 -0.18 0.033 0.00
Relaxed:
P1; a 6.733, b 8.613, c 12.070, α 87.8, β 75.3, γ 84.5
Mn 0.738 0.742 0.753
Mn 0.257 0.258 0.258
Sn 0.220 0.235 0.765
Sn 0.759 0.754 0.250
N 0.767 0.739 0.497
N 0.138 0.916 0.710
N 0.646 0.074 0.686
N 0.229 0.256 0.510
N 0.916 0.071 0.220
N 0.329 0.917 0.332
N 0.259 0.250 0.008
N 0.599 0.442 0.269
N 0.197 0.601 0.176
N 0.745 0.765 0.003
N 0.390 0.549 0.718
N 0.801 0.415 0.848
O 0.441 0.783 0.331
O 0.965 0.041 0.119
O 0.401 0.194 0.488
O 0.125 0.289 0.616
O 0.957 0.189 0.263
O 0.539 0.209 0.685
O 0.645 0.853 0.506
O 0.050 0.794 0.734
O 0.824 0.063 0.632
O 0.557 0.966 0.743
O 0.251 0.945 0.618
O 0.835 0.666 0.399
O 0.841 0.680 0.575
O 0.103 0.015 0.794
O 0.155 0.926 0.391
O 0.129 0.297 0.439
O 0.809 0.976 0.295
O 0.410 0.024 0.270
O 0.909 0.282 0.853
O 0.426 0.517 0.618
O 0.889 0.666 0.989
O 0.669 0.833 0.103
O 0.443 0.666 0.757
O 0.077 0.730 0.171
O 0.129 0.359 0.020
O 0.568 0.322 0.224
O 0.370 0.593 0.116
O 0.123 0.496 0.244
O 0.733 0.527 0.201
O 0.313 0.168 0.913
O 0.352 0.201 0.081
O 0.515 0.482 0.366
O 0.635 0.437 0.915
O 0.655 0.813 0.929
O 0.285 0.459 0.798
O 0.877 0.509 0.771
Mn has 6 O at 2.14–2.19 Å; Sn has 6 O at 2.07–2.11 Å; N has 3 O at 1.20–1.32 Å.
By those neighbours, no two Mn share an anion; no two Sn share an anion; no two N share an anion. All the bonds between cations and anions together form a three-dimensional network.

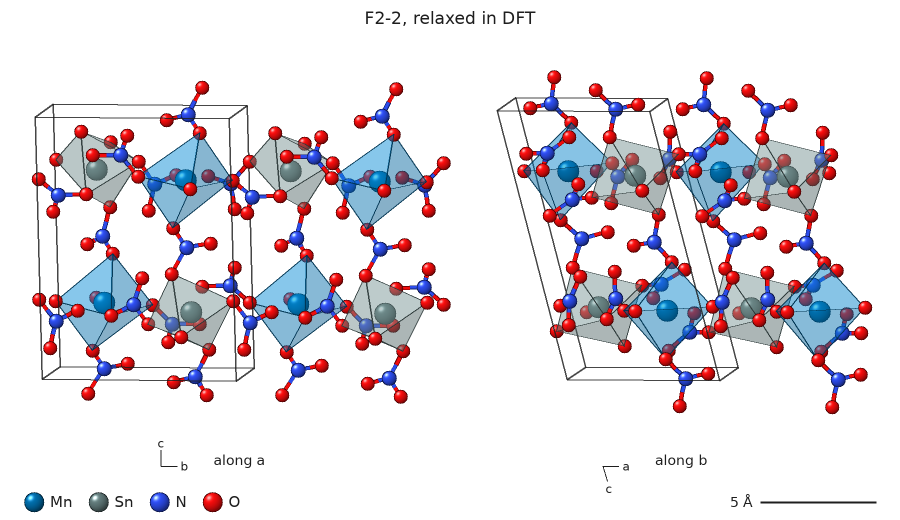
F2-2, relaxed in DFT, seen along a (left) and along b (right), with its conventional cell outlined. Polyhedra are drawn round Mn and Sn.

Volume 12.96 Å³/atom. Energy +6.9 meV/atom above DFT's lowest, where the learned potential had +5.6 above its own lowest of these.
On the final k-mesh, 4×3×2, the largest force is 0.038 eV/Å.
The gap is 2.42 eV, and the smallest direct one 2.50 eV.
The valence top lies at k = (0.500, 0.333, 0.000) in the calculated cell's axes in the up spin, and is 63% Mn d and 33% O p. Its inverse masses along x, y and z are 0.03, 0.08 and 0.12 per electron mass.
The conduction bottom lies at k = (0.500, 0.000, 0.500) in the calculated cell's axes in the down spin, and is 41% O p, 41% N p, 12% Mn d and 3% O d. Its inverse masses along x, y and z are 0.12, 0.32 and 0.03 per electron mass.
The net moment's size is 10.00 μB for the 52 atoms, with Mn 4.41 in the atoms' spheres.
The relaxation and the bands in r²SCAN+rVV10 took 12883 s on 16 CPU cores (AMD EPYC).
The density of states per eV and atom, smeared by 0.1 eV, against the energy in eV from the valence top. An orbital's share counts only what lies in the atoms' spheres. Energies with no states are left out. Columns: total, N p, O p, Mn d, Sn p, up, down.
-6.2: 0.01 0.00 0.00 0.00 0.00 0.00 0.00
-6.0: 0.13 0.01 0.06 0.00 0.00 0.07 0.06
-5.8: 0.10 0.01 0.05 0.00 0.00 0.05 0.05
-5.6: 0.14 0.01 0.07 0.00 0.00 0.06 0.08
-5.4: 0.01 0.00 0.01 0.00 0.00 0.00 0.01
-5.0: 0.09 0.00 0.06 0.00 0.01 0.07 0.03
-4.8: 0.46 0.01 0.29 0.00 0.03 0.25 0.21
-4.6: 0.50 0.01 0.32 0.00 0.03 0.22 0.28
-4.4: 0.18 0.00 0.11 0.00 0.01 0.10 0.07
-4.2: 0.34 0.01 0.22 0.02 0.00 0.24 0.10
-4.0: 0.71 0.01 0.48 0.03 0.00 0.41 0.29
-3.8: 0.83 0.01 0.57 0.02 0.00 0.43 0.40
-3.6: 0.77 0.01 0.55 0.02 0.00 0.36 0.41
-3.4: 0.84 0.01 0.61 0.02 0.00 0.42 0.42
-3.2: 1.03 0.01 0.76 0.02 0.00 0.50 0.53
-3.0: 1.09 0.01 0.83 0.01 0.00 0.51 0.58
-2.8: 1.13 0.00 0.87 0.01 0.00 0.55 0.57
-2.6: 0.81 0.00 0.63 0.01 0.00 0.33 0.47
-2.4: 0.10 0.00 0.08 0.00 0.00 0.04 0.06
-2.2: 0.29 0.00 0.21 0.02 0.00 0.21 0.08
-2.0: 0.58 0.00 0.41 0.06 0.00 0.34 0.24
-1.8: 0.68 0.00 0.46 0.10 0.00 0.40 0.28
-1.6: 0.88 0.00 0.59 0.14 0.00 0.44 0.44
-1.4: 0.30 0.00 0.18 0.08 0.00 0.18 0.12
-1.2: 0.13 0.00 0.05 0.06 0.00 0.12 0.00
-1.0: 0.01 0.00 0.00 0.01 0.00 0.01 0.00
-0.4: 0.08 0.00 0.02 0.05 0.00 0.08 0.00
-0.2: 0.14 0.00 0.04 0.09 0.00 0.14 0.00
0.0: 0.15 0.00 0.04 0.09 0.00 0.15 0.00
0.2: 0.01 0.00 0.00 0.01 0.00 0.01 0.00
2.4: 0.16 0.05 0.05 0.01 0.00 0.03 0.13
2.6: 0.56 0.16 0.21 0.02 0.00 0.24 0.32
2.8: 0.72 0.21 0.29 0.02 0.00 0.39 0.32
3.0: 0.72 0.22 0.30 0.01 0.00 0.39 0.34
3.2: 0.45 0.12 0.19 0.01 0.00 0.25 0.20
3.4: 0.08 0.02 0.03 0.00 0.00 0.05 0.03
3.6: 0.02 0.00 0.00 0.01 0.00 0.00 0.02
3.8: 0.15 0.00 0.01 0.11 0.00 0.00 0.15
4.0: 0.06 0.00 0.00 0.04 0.00 0.00 0.06
4.2: 0.23 0.01 0.02 0.16 0.00 0.00 0.23
4.4: 0.12 0.01 0.01 0.09 0.00 0.00 0.12
5.0: 0.11 0.00 0.01 0.08 0.00 0.00 0.11
5.2: 0.22 0.00 0.02 0.17 0.00 0.00 0.22
5.4: 0.05 0.00 0.00 0.04 0.00 0.00 0.05
5.8: 0.01 0.00 0.00 0.00 0.00 0.01 0.00
6.0: 0.08 0.00 0.01 0.00 0.01 0.07 0.00
6.2: 0.17 0.01 0.03 0.00 0.03 0.09 0.07
6.4: 0.25 0.01 0.04 0.00 0.05 0.12 0.13
6.6: 0.27 0.02 0.05 0.00 0.05 0.13 0.14
6.8: 0.19 0.01 0.04 0.00 0.03 0.09 0.10
7.0: 0.12 0.01 0.02 0.00 0.01 0.05 0.07
7.2: 0.14 0.01 0.03 0.00 0.01 0.08 0.06
7.4: 0.20 0.01 0.04 0.00 0.01 0.11 0.10
7.6: 0.27 0.01 0.06 0.00 0.01 0.14 0.13
7.8: 0.30 0.02 0.08 0.00 0.01 0.14 0.16
8.0: 0.24 0.01 0.06 0.00 0.01 0.12 0.12
8.2: 0.25 0.01 0.06 0.00 0.01 0.13 0.12
8.4: 0.28 0.01 0.06 0.00 0.01 0.16 0.12
8.6: 0.26 0.01 0.06 0.00 0.01 0.13 0.13
8.8: 0.22 0.01 0.05 0.00 0.01 0.12 0.11
9.0: 0.24 0.01 0.05 0.00 0.01 0.13 0.11
9.2: 0.29 0.01 0.06 0.00 0.01 0.15 0.14
9.4: 0.31 0.01 0.06 0.00 0.02 0.15 0.16
9.6: 0.33 0.01 0.07 0.00 0.03 0.16 0.17
9.8: 0.33 0.01 0.07 0.00 0.03 0.16 0.16
10.0: 0.34 0.01 0.07 0.00 0.03 0.18 0.16
10.2: 0.35 0.02 0.07 0.00 0.02 0.18 0.17
10.4: 0.34 0.02 0.06 0.00 0.02 0.17 0.17
10.6: 0.34 0.02 0.06 0.00 0.01 0.17 0.18
10.8: 0.33 0.02 0.05 0.00 0.01 0.16 0.18
11.0: 0.32 0.03 0.05 0.00 0.01 0.13 0.19

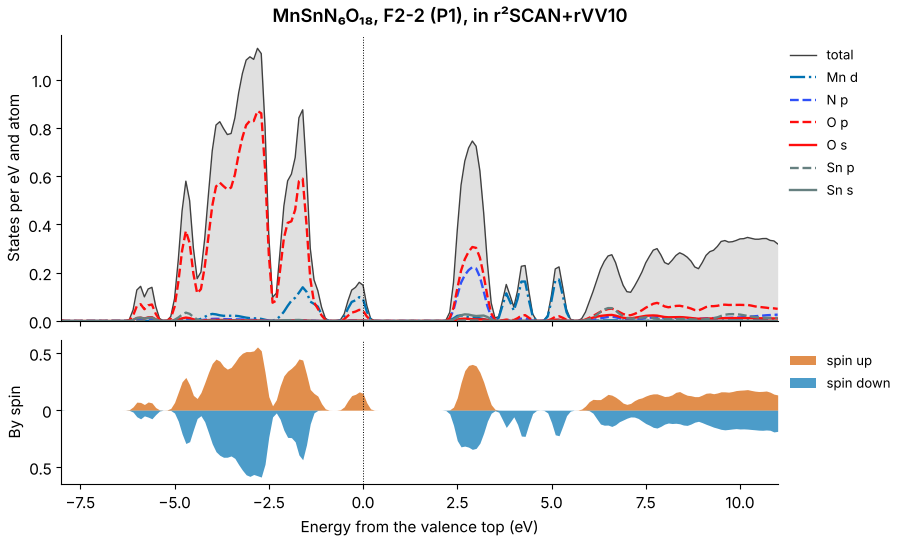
Density of states of F2-2, smeared by 0.1 eV. The gap on the k-mesh is 2.42 eV. The valence top has most weight on Mn d, and the conduction bottom on O p. No bands along a path were calculated for this cell of 52 atoms.

F3-1, one ordering of polymorph S7, has 52 atoms in the cell that was calculated.
Its relaxation, from the learned potential's structure, with the volume in Å³/atom, the pressure in GPa, the largest force in eV/Å and the energy in meV/atom above the last step's:
12.733 +0.84 0.315 +1.37
12.480 +1.12 0.315 +1.51
12.667 -0.24 0.126 +0.27
12.639 -0.52 0.451 +0.85
12.634 -0.08 0.106 +0.19
12.655 -0.03 0.075 +0.17
12.719 -0.22 0.064 +0.11
12.664 -0.18 0.068 +0.15
12.675 -0.12 0.070 +0.03
12.676 -0.17 0.043 +0.06
12.668 -0.16 0.015 0.00
Relaxed:
P1; a 7.587, b 8.566, c 10.466, α 87.4, β 76.7, γ 84.4
Mn 0.265 0.227 0.251
Mn 0.758 0.769 0.745
Sn 0.268 0.257 0.754
Sn 0.740 0.758 0.235
N 0.983 0.013 0.224
N 0.957 0.698 0.446
N 0.415 0.941 0.390
N 0.060 0.293 0.545
N 0.042 0.986 0.766
N 0.600 0.067 0.609
N 0.484 0.531 0.743
N 0.480 0.209 0.963
N 0.934 0.457 0.874
N 0.524 0.817 0.025
N 0.512 0.490 0.244
N 0.994 0.472 0.179
O 0.280 0.032 0.385
O 0.424 0.846 0.478
O 0.923 0.015 0.341
O 0.930 0.288 0.637
O 0.050 0.313 0.429
O 0.730 0.969 0.616
O 0.933 0.896 0.830
O 0.085 0.092 0.838
O 0.924 0.920 0.150
O 0.227 0.277 0.564
O 0.102 0.095 0.162
O 0.089 0.693 0.356
O 0.456 0.061 0.707
O 0.963 0.684 0.564
O 0.792 0.715 0.423
O 0.557 0.955 0.291
O 0.599 0.160 0.520
O 0.106 0.980 0.650
O 0.811 0.558 0.859
O 0.919 0.358 0.960
O 0.419 0.534 0.860
O 0.389 0.812 0.111
O 0.523 0.843 0.906
O 0.159 0.430 0.154
O 0.430 0.386 0.312
O 0.547 0.602 0.314
O 0.457 0.417 0.671
O 0.687 0.796 0.049
O 0.580 0.630 0.678
O 0.611 0.222 0.873
O 0.876 0.397 0.242
O 0.489 0.173 0.078
O 0.314 0.231 0.943
O 0.091 0.464 0.787
O 0.953 0.611 0.129
O 0.558 0.495 0.125
Mn has 6 O at 2.14–2.27 Å; Sn has 6 O at 2.08–2.10 Å; N has 3 O at 1.20–1.33 Å.
By those neighbours, no two Mn share an anion; no two Sn share an anion; no two N share an anion. All the bonds between cations and anions together form a three-dimensional network.

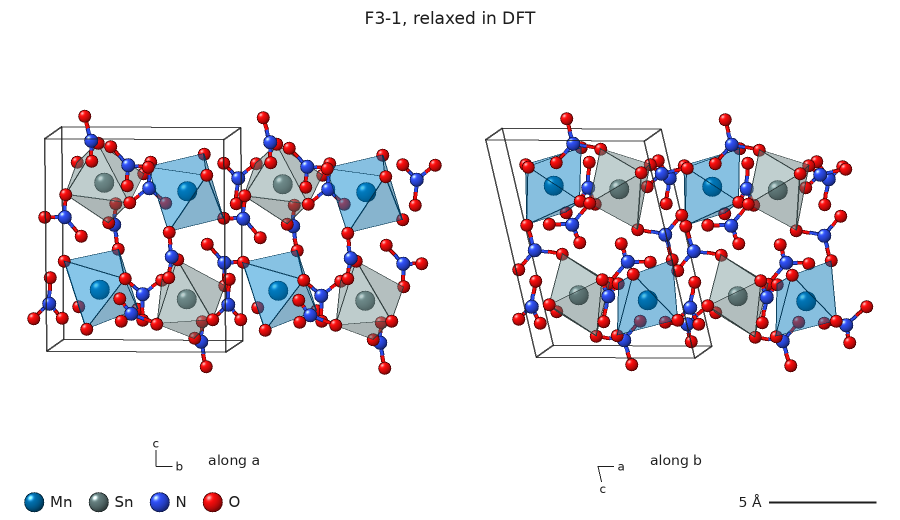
F3-1, relaxed in DFT, seen along a (left) and along b (right), with its conventional cell outlined. Polyhedra are drawn round Mn and Sn.

Volume 12.67 Å³/atom. Energy +7.4 meV/atom above DFT's lowest, where the learned potential had +5.2 above its own lowest of these.
On the final k-mesh, 3×3×3, the largest force is 0.018 eV/Å.
The gap is 2.28 eV, and the smallest direct one 2.40 eV.
The valence top lies at k = (0.000, 0.000, 0.000) in the calculated cell's axes in the up spin, and is 64% Mn d and 31% O p. Its inverse masses along x, y and z are 0.00, 0.20 and 0.01 per electron mass.
The conduction bottom lies at k = (-0.333, -0.333, 0.333) in the calculated cell's axes in the down spin, and is 44% O p, 33% N p, 9% Mn d and 7% Sn s. Its inverse masses along x, y and z are 0.21, 0.16 and 0.22 per electron mass.
The net moment's size is 10.00 μB for the 52 atoms, with Mn 4.42 to 4.44 in the atoms' spheres.
The relaxation and the bands in r²SCAN+rVV10 took 21987 s on 16 CPU cores (AMD EPYC).
The density of states per eV and atom, smeared by 0.1 eV, against the energy in eV from the valence top. An orbital's share counts only what lies in the atoms' spheres. Energies with no states are left out. Columns: total, N p, O p, Mn d, Sn p, up, down.
-6.2: 0.05 0.00 0.02 0.00 0.00 0.03 0.02
-6.0: 0.28 0.02 0.13 0.00 0.00 0.14 0.14
-5.8: 0.06 0.00 0.03 0.00 0.00 0.03 0.04
-5.2: 0.09 0.00 0.05 0.00 0.01 0.05 0.04
-5.0: 0.27 0.01 0.17 0.00 0.02 0.15 0.12
-4.8: 0.34 0.01 0.22 0.00 0.02 0.16 0.18
-4.6: 0.11 0.00 0.07 0.00 0.01 0.06 0.05
-4.4: 0.30 0.00 0.20 0.02 0.01 0.21 0.09
-4.2: 0.43 0.01 0.29 0.02 0.01 0.24 0.19
-4.0: 0.49 0.01 0.33 0.02 0.00 0.29 0.20
-3.8: 0.74 0.01 0.51 0.02 0.00 0.37 0.36
-3.6: 0.85 0.01 0.60 0.02 0.00 0.41 0.44
-3.4: 0.88 0.01 0.64 0.01 0.00 0.41 0.47
-3.2: 0.99 0.01 0.73 0.01 0.00 0.49 0.50
-3.0: 1.11 0.01 0.84 0.01 0.00 0.56 0.55
-2.8: 1.20 0.00 0.92 0.01 0.00 0.60 0.60
-2.6: 0.88 0.00 0.68 0.01 0.00 0.38 0.50
-2.4: 0.20 0.00 0.15 0.01 0.00 0.08 0.12
-2.2: 0.26 0.00 0.18 0.03 0.00 0.21 0.05
-2.0: 0.57 0.00 0.40 0.06 0.00 0.35 0.22
-1.8: 0.75 0.00 0.53 0.09 0.00 0.40 0.36
-1.6: 0.86 0.00 0.57 0.14 0.00 0.42 0.44
-1.4: 0.36 0.00 0.17 0.14 0.00 0.27 0.09
-1.2: 0.04 0.00 0.01 0.02 0.00 0.04 0.00
-0.4: 0.09 0.00 0.03 0.05 0.00 0.09 0.00
-0.2: 0.18 0.00 0.06 0.11 0.00 0.18 0.00
0.0: 0.10 0.00 0.03 0.06 0.00 0.10 0.00
0.2: 0.01 0.00 0.00 0.00 0.00 0.01 0.00
2.2: 0.06 0.01 0.02 0.00 0.00 0.01 0.05
2.4: 0.25 0.06 0.09 0.01 0.00 0.09 0.16
2.6: 0.38 0.11 0.15 0.01 0.00 0.19 0.19
2.8: 0.63 0.20 0.25 0.01 0.00 0.32 0.31
3.0: 0.70 0.23 0.29 0.01 0.00 0.37 0.34
3.2: 0.39 0.11 0.16 0.01 0.00 0.21 0.18
3.4: 0.25 0.04 0.10 0.01 0.00 0.13 0.11
3.6: 0.04 0.01 0.02 0.00 0.00 0.03 0.01
3.8: 0.06 0.00 0.00 0.04 0.00 0.00 0.06
4.0: 0.23 0.01 0.02 0.16 0.00 0.00 0.23
4.2: 0.12 0.01 0.01 0.09 0.00 0.00 0.12
4.4: 0.15 0.01 0.02 0.11 0.00 0.00 0.15
4.6: 0.02 0.00 0.00 0.01 0.00 0.00 0.02
4.8: 0.04 0.00 0.00 0.03 0.00 0.00 0.04
5.0: 0.18 0.00 0.01 0.15 0.00 0.00 0.18
5.2: 0.15 0.00 0.01 0.12 0.00 0.00 0.15
5.4: 0.02 0.00 0.00 0.01 0.00 0.00 0.02
5.8: 0.02 0.00 0.00 0.00 0.00 0.02 0.00
6.0: 0.10 0.01 0.01 0.00 0.01 0.08 0.02
6.2: 0.19 0.01 0.03 0.00 0.03 0.10 0.10
6.4: 0.18 0.01 0.03 0.00 0.02 0.09 0.09
6.6: 0.11 0.01 0.02 0.00 0.01 0.05 0.06
6.8: 0.10 0.00 0.02 0.00 0.01 0.04 0.06
7.0: 0.15 0.01 0.03 0.00 0.02 0.08 0.07
7.2: 0.30 0.01 0.06 0.00 0.04 0.16 0.14
7.4: 0.31 0.01 0.07 0.00 0.05 0.17 0.14
7.6: 0.34 0.02 0.09 0.00 0.04 0.19 0.16
7.8: 0.28 0.01 0.07 0.00 0.02 0.13 0.15
8.0: 0.28 0.01 0.07 0.00 0.01 0.14 0.14
8.2: 0.25 0.01 0.07 0.00 0.01 0.14 0.11
8.4: 0.25 0.01 0.07 0.00 0.01 0.14 0.11
8.6: 0.29 0.01 0.08 0.00 0.01 0.16 0.13
8.8: 0.30 0.01 0.07 0.00 0.01 0.14 0.16
9.0: 0.29 0.01 0.06 0.00 0.01 0.14 0.15
9.2: 0.27 0.01 0.05 0.00 0.01 0.12 0.15
9.4: 0.28 0.01 0.05 0.00 0.01 0.13 0.15
9.6: 0.28 0.02 0.05 0.00 0.01 0.15 0.13
9.8: 0.26 0.02 0.05 0.00 0.01 0.13 0.14
10.0: 0.27 0.02 0.04 0.00 0.01 0.14 0.13
10.2: 0.27 0.02 0.04 0.00 0.01 0.13 0.14
10.4: 0.27 0.02 0.04 0.00 0.01 0.13 0.13
10.6: 0.30 0.02 0.04 0.00 0.01 0.16 0.15
10.8: 0.30 0.02 0.04 0.00 0.01 0.15 0.15
11.0: 0.27 0.02 0.04 0.00 0.01 0.14 0.14

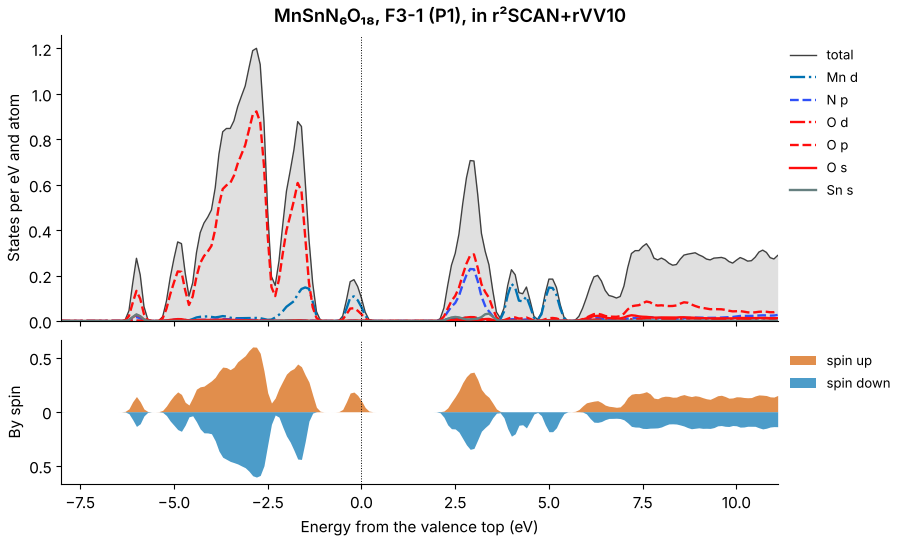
Density of states of F3-1, smeared by 0.1 eV. The gap on the k-mesh is 2.28 eV. The valence top has most weight on Mn d, and the conduction bottom on O p. No bands along a path were calculated for this cell of 52 atoms.

S1, an ordered state, has 26 atoms in the cell that was calculated.
Its relaxation, from the learned potential's structure, with the volume in Å³/atom, the pressure in GPa, the largest force in eV/Å and the energy in meV/atom above the last step's:
11.463 +0.73 0.287 +1.57
11.235 +1.24 0.287 +1.50
11.299 +0.01 0.042 -0.02
11.335 -0.23 0.031 0.00
Relaxed:
P3; a 8.185, b 8.185, c 5.079, α 90.0, β 90.0, γ 120.0
Mn 1a 0.000 0.000 0.101
Sn 1b 0.333 0.667 0.609
N 3d 0.336 0.001 0.865
N 3d 0.999 0.662 0.368
O 3d 0.429 0.169 0.882
O 3d 0.159 0.907 0.870
O 3d 0.576 0.083 0.376
O 3d 0.838 0.079 0.348
O 3d 0.187 0.761 0.377
O 3d 0.478 0.575 0.847
Mn has 6 O at 2.15 Å; Sn has 6 O at 2.08 Å; N has 3 O at 1.19–1.34 Å.
By those neighbours, no two Mn share an anion; no two Sn share an anion; no two N share an anion. All the bonds between cations and anions together form a three-dimensional network.

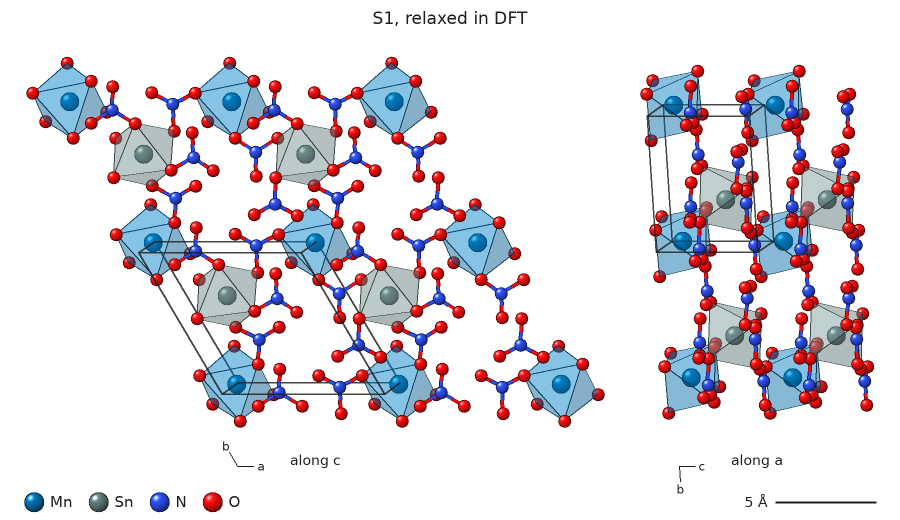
S1, relaxed in DFT, seen along c (left) and along a (right), with its conventional cell outlined. Polyhedra are drawn round Mn and Sn.

Volume 11.33 Å³/atom. Energy 0.0 meV/atom above DFT's lowest, where the learned potential had 0.0 above its own lowest of these.
On the final k-mesh, 5×4×4, the largest force is 0.031 eV/Å.
The gap is 1.96 eV, and the smallest direct one 2.06 eV.
The valence top lies at 0.5 of the way from Γ to A in the up spin, and is 62% Mn d and 34% O p. Its inverse masses along x, y and z are 0.14, 0.14 and 0.04 per electron mass.
The conduction bottom lies at Γ in the down spin, and is 39% N p, 39% O p, 10% Sn s, 5% Mn d and 3% O d. Its inverse masses along x, y and z are 0.80, 0.80 and 0.16 per electron mass.
The net moment's size is 5.00 μB for the 26 atoms, with Mn 4.40 in the atoms' spheres.
The relaxation and the bands in r²SCAN+rVV10 took 3013 s on 16 CPU cores (Intel(R) Xeon(R) Processor @ 2.80GHz).
The bands nearest the valence top, in eV from it, for the up spin:
Γ: -1.82 -1.46 -1.46 -1.33 -1.32 -1.32 -0.02 -0.02 2.06 3.05 3.05 3.10 3.17 3.17 3.34 6.47
M: -1.74 -1.58 -1.53 -1.43 -1.40 -1.17 -0.07 -0.01 2.34 2.65 2.85 3.15 3.19 3.28 3.72 6.12
K: -1.78 -1.65 -1.50 -1.44 -1.39 -1.16 -0.07 -0.02 2.39 2.68 2.72 3.16 3.18 3.31 3.75 6.14
A: -1.76 -1.48 -1.48 -1.32 -1.32 -1.25 0.00 0.00 2.07 2.53 2.92 2.92 3.23 3.23 3.92 6.42
L: -1.74 -1.65 -1.49 -1.45 -1.34 -1.23 -0.08 -0.03 2.36 2.76 2.82 2.84 3.01 3.07 4.03 6.60
H: -1.73 -1.55 -1.53 -1.45 -1.40 -1.22 -0.09 -0.04 2.39 2.81 2.88 2.90 2.92 2.96 4.05 6.65
H_2: -1.73 -1.55 -1.53 -1.45 -1.40 -1.22 -0.09 -0.04 2.39 2.81 2.88 2.90 2.92 2.96 4.05 6.65
0.2 of the way from Γ to M: -1.80 -1.47 -1.46 -1.38 -1.33 -1.28 -0.02 -0.02 2.08 3.01 3.01 3.11 3.16 3.19 3.39 6.38
0.4 of the way from Γ to M: -1.75 -1.48 -1.46 -1.43 -1.36 -1.23 -0.03 -0.02 2.13 2.91 2.96 3.12 3.17 3.23 3.50 6.27
0.6 of the way from Γ to M: -1.70 -1.55 -1.48 -1.43 -1.38 -1.20 -0.05 -0.02 2.21 2.80 2.90 3.13 3.18 3.26 3.60 6.19
0.8 of the way from Γ to M: -1.70 -1.59 -1.51 -1.43 -1.40 -1.17 -0.06 -0.01 2.29 2.70 2.86 3.14 3.18 3.27 3.69 6.14
0.2 of the way from M to K: -1.75 -1.58 -1.53 -1.43 -1.40 -1.17 -0.07 -0.02 2.35 2.65 2.84 3.15 3.19 3.28 3.72 6.12
0.4 of the way from M to K: -1.76 -1.59 -1.53 -1.43 -1.40 -1.16 -0.07 -0.02 2.35 2.65 2.81 3.15 3.19 3.29 3.73 6.13
0.6 of the way from M to K: -1.79 -1.61 -1.52 -1.44 -1.39 -1.16 -0.07 -0.02 2.37 2.66 2.78 3.15 3.18 3.30 3.73 6.13
0.8 of the way from M to K: -1.79 -1.64 -1.51 -1.44 -1.39 -1.16 -0.07 -0.02 2.38 2.67 2.74 3.16 3.18 3.31 3.74 6.14
0.2 of the way from K to Γ: -1.73 -1.61 -1.52 -1.44 -1.39 -1.16 -0.07 -0.02 2.35 2.70 2.77 3.15 3.18 3.30 3.72 6.14
0.4 of the way from K to Γ: -1.68 -1.57 -1.51 -1.43 -1.39 -1.18 -0.05 -0.02 2.25 2.78 2.84 3.14 3.18 3.28 3.65 6.17
0.6 of the way from K to Γ: -1.73 -1.50 -1.47 -1.43 -1.37 -1.22 -0.04 -0.02 2.15 2.89 2.92 3.12 3.17 3.24 3.53 6.25
0.8 of the way from K to Γ: -1.80 -1.47 -1.46 -1.39 -1.34 -1.27 -0.02 -0.02 2.08 3.00 3.00 3.11 3.16 3.19 3.41 6.36
0.2 of the way from Γ to A: -1.81 -1.47 -1.45 -1.35 -1.32 -1.30 -0.02 -0.01 2.06 2.97 3.02 3.04 3.16 3.19 3.48 6.47
0.4 of the way from Γ to A: -1.80 -1.47 -1.43 -1.38 -1.30 -1.29 -0.02 0.00 2.06 2.79 2.98 3.00 3.18 3.22 3.66 6.46
0.6 of the way from Γ to A: -1.78 -1.47 -1.45 -1.37 -1.29 -1.28 -0.02 0.00 2.06 2.65 2.94 2.96 3.20 3.23 3.80 6.45
0.8 of the way from Γ to A: -1.76 -1.48 -1.47 -1.34 -1.30 -1.26 -0.01 0.00 2.07 2.56 2.92 2.93 3.21 3.23 3.89 6.43
0.2 of the way from A to L: -1.76 -1.49 -1.48 -1.33 -1.32 -1.25 -0.01 -0.01 2.09 2.54 2.91 2.91 3.21 3.21 3.93 6.45
0.4 of the way from A to L: -1.74 -1.51 -1.50 -1.36 -1.32 -1.24 -0.03 -0.01 2.16 2.58 2.88 2.90 3.17 3.18 3.96 6.51
0.6 of the way from A to L: -1.74 -1.55 -1.50 -1.40 -1.33 -1.23 -0.06 -0.02 2.25 2.65 2.86 2.89 3.10 3.13 3.99 6.56
0.8 of the way from A to L: -1.74 -1.60 -1.50 -1.43 -1.34 -1.23 -0.07 -0.03 2.33 2.72 2.83 2.86 3.04 3.09 4.02 6.59
0.2 of the way from L to H: -1.74 -1.65 -1.49 -1.45 -1.35 -1.23 -0.08 -0.03 2.36 2.77 2.83 2.84 3.00 3.06 4.03 6.60
0.4 of the way from L to H: -1.73 -1.63 -1.49 -1.45 -1.36 -1.23 -0.09 -0.03 2.37 2.78 2.83 2.85 2.99 3.04 4.04 6.62
0.6 of the way from L to H: -1.73 -1.60 -1.50 -1.45 -1.38 -1.23 -0.09 -0.04 2.38 2.79 2.84 2.87 2.96 3.01 4.04 6.63
0.8 of the way from L to H: -1.73 -1.57 -1.52 -1.45 -1.40 -1.23 -0.09 -0.04 2.39 2.80 2.86 2.89 2.93 2.98 4.05 6.65
0.2 of the way from H to A: -1.71 -1.57 -1.52 -1.44 -1.39 -1.23 -0.09 -0.04 2.37 2.77 2.84 2.89 2.97 3.02 4.04 6.64
0.4 of the way from H to A: -1.71 -1.55 -1.52 -1.41 -1.35 -1.23 -0.07 -0.03 2.29 2.68 2.85 2.89 3.06 3.10 4.01 6.59
0.6 of the way from H to A: -1.73 -1.51 -1.50 -1.37 -1.33 -1.23 -0.04 -0.02 2.18 2.60 2.87 2.90 3.15 3.16 3.97 6.53
0.8 of the way from H to A: -1.75 -1.49 -1.49 -1.33 -1.32 -1.25 -0.01 -0.01 2.10 2.55 2.90 2.91 3.21 3.21 3.93 6.46
0.2 of the way from L to M: -1.74 -1.65 -1.49 -1.44 -1.35 -1.22 -0.08 -0.03 2.36 2.75 2.79 2.92 2.98 3.11 4.01 6.58
0.4 of the way from L to M: -1.75 -1.64 -1.49 -1.44 -1.37 -1.20 -0.08 -0.03 2.35 2.70 2.85 2.92 3.04 3.17 3.94 6.47
0.6 of the way from L to M: -1.76 -1.61 -1.51 -1.43 -1.39 -1.19 -0.07 -0.02 2.35 2.67 2.88 2.96 3.14 3.22 3.85 6.30
0.8 of the way from L to M: -1.75 -1.59 -1.52 -1.42 -1.40 -1.17 -0.07 -0.02 2.34 2.65 2.86 3.07 3.20 3.25 3.76 6.17
0.2 of the way from H to K: -1.72 -1.55 -1.50 -1.46 -1.41 -1.24 -0.10 -0.04 2.44 2.76 2.83 2.84 2.99 3.03 4.06 6.51
0.4 of the way from H to K: -1.71 -1.56 -1.48 -1.46 -1.41 -1.23 -0.10 -0.03 2.48 2.73 2.77 2.84 3.07 3.13 4.03 6.35
0.6 of the way from H to K: -1.71 -1.59 -1.48 -1.46 -1.41 -1.21 -0.09 -0.03 2.47 2.71 2.72 2.91 3.14 3.22 3.95 6.21
0.8 of the way from H to K: -1.74 -1.62 -1.49 -1.45 -1.40 -1.18 -0.08 -0.02 2.43 2.69 2.71 3.03 3.18 3.29 3.85 6.13
0.2 of the way from K to H_2: -1.80 -1.67 -1.53 -1.43 -1.38 -1.15 -0.06 -0.02 2.36 2.69 2.74 3.13 3.22 3.28 3.71 6.25
0.4 of the way from K to H_2: -1.75 -1.65 -1.56 -1.43 -1.38 -1.15 -0.06 -0.03 2.34 2.72 2.77 3.06 3.18 3.21 3.78 6.44
0.6 of the way from K to H_2: -1.71 -1.60 -1.58 -1.44 -1.39 -1.17 -0.07 -0.03 2.33 2.76 2.80 2.97 3.08 3.12 3.89 6.65
0.8 of the way from K to H_2: -1.70 -1.57 -1.57 -1.44 -1.39 -1.20 -0.08 -0.04 2.35 2.82 2.85 2.89 2.98 3.02 3.99 6.73
The bands nearest the valence top, in eV from it, for the down spin:
Γ: -2.51 -2.47 -2.23 -1.93 -1.45 -1.45 -1.29 -1.29 1.96 2.85 2.85 3.12 3.12 3.16 3.32 4.00
M: -2.44 -2.37 -1.85 -1.76 -1.71 -1.50 -1.45 -1.41 2.32 2.56 2.91 2.94 2.99 3.23 3.67 4.01
K: -2.42 -2.38 -1.79 -1.68 -1.66 -1.65 -1.46 -1.44 2.39 2.60 2.71 2.96 3.06 3.22 3.72 4.03
A: -2.42 -2.42 -2.19 -2.10 -1.44 -1.44 -1.30 -1.30 2.10 2.40 2.91 2.91 3.05 3.05 3.95 4.01
L: -2.49 -2.46 -1.90 -1.71 -1.65 -1.59 -1.52 -1.36 2.29 2.65 2.80 2.82 2.87 3.06 3.84 4.01
H: -2.49 -2.45 -1.86 -1.64 -1.63 -1.62 -1.48 -1.48 2.31 2.67 2.72 2.88 2.95 2.96 3.83 4.00
H_2: -2.49 -2.45 -1.86 -1.64 -1.63 -1.62 -1.48 -1.48 2.31 2.67 2.72 2.88 2.95 2.96 3.83 4.00
0.2 of the way from Γ to M: -2.51 -2.43 -2.22 -1.91 -1.46 -1.45 -1.31 -1.31 1.98 2.83 2.85 3.09 3.11 3.17 3.36 4.01
0.4 of the way from Γ to M: -2.49 -2.38 -2.18 -1.87 -1.50 -1.46 -1.34 -1.34 2.05 2.78 2.86 3.04 3.08 3.19 3.46 4.01
0.6 of the way from Γ to M: -2.47 -2.36 -2.08 -1.81 -1.57 -1.48 -1.38 -1.37 2.15 2.71 2.87 2.99 3.05 3.21 3.57 4.01
0.8 of the way from Γ to M: -2.44 -2.36 -1.95 -1.75 -1.67 -1.49 -1.43 -1.40 2.26 2.61 2.89 2.96 3.01 3.23 3.65 4.01
0.2 of the way from M to K: -2.43 -2.37 -1.85 -1.75 -1.71 -1.51 -1.46 -1.41 2.33 2.56 2.88 2.95 3.00 3.23 3.68 4.02
0.4 of the way from M to K: -2.43 -2.37 -1.83 -1.74 -1.70 -1.52 -1.46 -1.41 2.34 2.57 2.83 2.96 3.03 3.23 3.69 4.02
0.6 of the way from M to K: -2.43 -2.37 -1.82 -1.72 -1.70 -1.56 -1.46 -1.42 2.36 2.58 2.78 2.96 3.05 3.23 3.70 4.02
0.8 of the way from M to K: -2.42 -2.37 -1.80 -1.69 -1.69 -1.61 -1.46 -1.43 2.38 2.59 2.73 2.96 3.06 3.22 3.71 4.02
0.2 of the way from K to Γ: -2.43 -2.37 -1.87 -1.71 -1.64 -1.58 -1.45 -1.42 2.33 2.62 2.76 2.96 3.06 3.22 3.69 4.02
0.4 of the way from K to Γ: -2.46 -2.36 -2.02 -1.78 -1.57 -1.51 -1.41 -1.39 2.20 2.70 2.83 2.96 3.07 3.21 3.61 4.01
0.6 of the way from K to Γ: -2.48 -2.37 -2.15 -1.85 -1.51 -1.47 -1.35 -1.35 2.08 2.77 2.85 3.01 3.09 3.19 3.50 4.01
0.8 of the way from K to Γ: -2.51 -2.42 -2.22 -1.91 -1.47 -1.46 -1.31 -1.31 1.99 2.82 2.85 3.08 3.11 3.17 3.38 4.01
0.2 of the way from Γ to A: -2.50 -2.46 -2.24 -1.94 -1.47 -1.43 -1.32 -1.28 1.97 2.83 2.87 2.99 3.09 3.13 3.48 4.00
0.4 of the way from Γ to A: -2.47 -2.43 -2.26 -1.97 -1.47 -1.41 -1.34 -1.27 1.99 2.77 2.83 2.90 3.05 3.13 3.68 4.00
0.6 of the way from Γ to A: -2.44 -2.44 -2.26 -2.01 -1.47 -1.40 -1.35 -1.27 2.03 2.59 2.85 2.94 3.02 3.11 3.83 4.00
0.8 of the way from Γ to A: -2.45 -2.42 -2.22 -2.06 -1.46 -1.42 -1.33 -1.28 2.08 2.46 2.87 2.94 3.01 3.08 3.92 4.01
0.2 of the way from A to L: -2.44 -2.43 -2.16 -2.07 -1.46 -1.45 -1.32 -1.31 2.12 2.42 2.90 2.90 3.04 3.04 3.94 4.01
0.4 of the way from A to L: -2.49 -2.45 -2.10 -2.00 -1.49 -1.48 -1.35 -1.32 2.16 2.47 2.87 2.88 3.01 3.04 3.90 4.01
0.6 of the way from A to L: -2.51 -2.47 -2.02 -1.90 -1.55 -1.51 -1.42 -1.34 2.22 2.54 2.84 2.85 2.96 3.04 3.87 4.01
0.8 of the way from A to L: -2.49 -2.46 -1.94 -1.78 -1.61 -1.54 -1.50 -1.35 2.27 2.61 2.81 2.82 2.91 3.05 3.85 4.01
0.2 of the way from L to H: -2.49 -2.46 -1.90 -1.70 -1.65 -1.58 -1.53 -1.36 2.29 2.65 2.78 2.84 2.87 3.05 3.84 4.01
0.4 of the way from L to H: -2.49 -2.46 -1.89 -1.69 -1.65 -1.57 -1.53 -1.38 2.29 2.65 2.76 2.86 2.88 3.04 3.84 4.01
0.6 of the way from L to H: -2.49 -2.46 -1.88 -1.67 -1.65 -1.57 -1.53 -1.41 2.30 2.66 2.74 2.87 2.90 3.01 3.83 4.01
0.8 of the way from L to H: -2.49 -2.45 -1.87 -1.65 -1.64 -1.59 -1.51 -1.45 2.31 2.67 2.73 2.88 2.93 2.98 3.83 4.00
0.2 of the way from H to A: -2.49 -2.46 -1.89 -1.72 -1.61 -1.57 -1.49 -1.43 2.29 2.65 2.74 2.87 2.94 2.99 3.84 4.01
0.4 of the way from H to A: -2.50 -2.47 -1.98 -1.84 -1.56 -1.53 -1.43 -1.37 2.25 2.57 2.79 2.87 2.97 3.01 3.86 4.01
0.6 of the way from H to A: -2.50 -2.46 -2.07 -1.97 -1.50 -1.49 -1.37 -1.33 2.18 2.49 2.85 2.89 3.01 3.03 3.90 4.01
0.8 of the way from H to A: -2.45 -2.44 -2.15 -2.06 -1.46 -1.46 -1.32 -1.31 2.12 2.42 2.89 2.90 3.04 3.04 3.93 4.01
0.2 of the way from L to M: -2.47 -2.46 -1.89 -1.71 -1.66 -1.57 -1.52 -1.36 2.29 2.63 2.79 2.86 2.89 3.06 3.83 4.01
0.4 of the way from L to M: -2.45 -2.42 -1.88 -1.72 -1.69 -1.54 -1.50 -1.37 2.30 2.59 2.81 2.88 2.98 3.06 3.80 4.02
0.6 of the way from L to M: -2.44 -2.39 -1.87 -1.74 -1.70 -1.52 -1.48 -1.38 2.31 2.57 2.85 2.91 3.01 3.12 3.76 4.02
0.8 of the way from L to M: -2.44 -2.37 -1.85 -1.75 -1.71 -1.51 -1.46 -1.40 2.32 2.56 2.89 2.93 3.00 3.20 3.70 4.02
0.2 of the way from H to K: -2.48 -2.47 -1.85 -1.67 -1.64 -1.64 -1.46 -1.46 2.31 2.61 2.68 2.89 3.00 3.03 3.82 4.01
0.4 of the way from H to K: -2.47 -2.41 -1.83 -1.69 -1.66 -1.65 -1.45 -1.44 2.33 2.58 2.66 2.91 3.04 3.12 3.79 4.02
0.6 of the way from H to K: -2.47 -2.37 -1.80 -1.69 -1.67 -1.66 -1.44 -1.43 2.35 2.57 2.66 2.94 3.07 3.19 3.76 4.03
0.8 of the way from H to K: -2.44 -2.36 -1.79 -1.68 -1.68 -1.67 -1.44 -1.43 2.37 2.57 2.68 2.96 3.08 3.23 3.73 4.03
0.2 of the way from K to H_2: -2.41 -2.41 -1.80 -1.67 -1.63 -1.63 -1.48 -1.46 2.39 2.63 2.75 2.95 3.02 3.16 3.74 4.02
0.4 of the way from K to H_2: -2.46 -2.41 -1.83 -1.66 -1.60 -1.60 -1.50 -1.49 2.37 2.68 2.79 2.92 2.96 3.06 3.77 4.01
0.6 of the way from K to H_2: -2.46 -2.42 -1.85 -1.64 -1.59 -1.57 -1.52 -1.52 2.35 2.72 2.81 2.90 2.91 2.96 3.80 4.00
0.8 of the way from K to H_2: -2.46 -2.44 -1.86 -1.63 -1.61 -1.59 -1.51 -1.50 2.32 2.72 2.78 2.88 2.91 2.92 3.82 4.00
The density of states per eV and atom, smeared by 0.1 eV, against the energy in eV from the valence top. An orbital's share counts only what lies in the atoms' spheres. Energies with no states are left out. Columns: total, N p, O p, Mn d, Sn p, up, down.
-8.0: 0.13 0.03 0.06 0.00 0.00 0.04 0.08
-5.8: 0.01 0.00 0.00 0.00 0.00 0.00 0.00
-5.6: 0.16 0.01 0.08 0.00 0.00 0.09 0.07
-5.4: 0.21 0.01 0.10 0.00 0.00 0.10 0.11
-5.2: 0.01 0.00 0.01 0.00 0.00 0.00 0.01
-4.8: 0.06 0.00 0.04 0.00 0.00 0.05 0.01
-4.6: 0.60 0.01 0.38 0.01 0.03 0.36 0.24
-4.4: 0.50 0.01 0.33 0.01 0.03 0.20 0.31
-4.2: 0.28 0.00 0.18 0.02 0.00 0.23 0.05
-4.0: 0.61 0.01 0.41 0.02 0.00 0.31 0.30
-3.8: 0.61 0.01 0.41 0.02 0.00 0.33 0.28
-3.6: 0.83 0.01 0.58 0.02 0.00 0.41 0.42
-3.4: 0.99 0.01 0.71 0.02 0.00 0.49 0.50
-3.2: 0.97 0.01 0.71 0.02 0.00 0.45 0.52
-3.0: 0.89 0.01 0.66 0.02 0.00 0.46 0.43
-2.8: 0.95 0.01 0.72 0.02 0.00 0.48 0.47
-2.6: 1.01 0.01 0.78 0.02 0.00 0.50 0.51
-2.4: 0.53 0.00 0.42 0.01 0.00 0.17 0.36
-2.2: 0.19 0.00 0.14 0.01 0.00 0.11 0.08
-2.0: 0.37 0.00 0.26 0.04 0.00 0.24 0.13
-1.8: 0.53 0.00 0.36 0.07 0.00 0.33 0.20
-1.6: 0.68 0.00 0.48 0.07 0.00 0.35 0.32
-1.4: 0.85 0.00 0.55 0.16 0.00 0.46 0.39
-1.2: 0.27 0.00 0.14 0.10 0.00 0.21 0.06
-1.0: 0.02 0.00 0.01 0.01 0.00 0.02 0.00
-0.2: 0.09 0.00 0.03 0.05 0.00 0.09 0.00
0.0: 0.28 0.00 0.08 0.17 0.00 0.28 0.00
0.2: 0.02 0.00 0.01 0.01 0.00 0.02 0.00
2.0: 0.05 0.01 0.02 0.00 0.00 0.02 0.03
2.2: 0.19 0.05 0.07 0.00 0.00 0.09 0.10
2.4: 0.16 0.04 0.06 0.00 0.00 0.08 0.08
2.6: 0.23 0.07 0.08 0.01 0.00 0.09 0.14
2.8: 0.57 0.19 0.23 0.02 0.01 0.28 0.30
3.0: 0.67 0.21 0.28 0.02 0.00 0.30 0.37
3.2: 0.39 0.12 0.18 0.01 0.00 0.26 0.12
3.4: 0.06 0.02 0.03 0.00 0.00 0.04 0.02
3.6: 0.08 0.01 0.03 0.00 0.00 0.03 0.05
3.8: 0.21 0.02 0.07 0.04 0.00 0.08 0.13
4.0: 0.38 0.02 0.06 0.21 0.00 0.07 0.31
4.2: 0.12 0.01 0.01 0.08 0.00 0.01 0.12
4.4: 0.14 0.01 0.01 0.10 0.00 0.00 0.14
4.6: 0.01 0.00 0.00 0.01 0.00 0.00 0.01
5.2: 0.13 0.00 0.01 0.10 0.00 0.00 0.13
5.4: 0.24 0.01 0.02 0.18 0.00 0.00 0.24
5.6: 0.01 0.00 0.00 0.01 0.00 0.00 0.01
6.0: 0.01 0.00 0.00 0.00 0.00 0.01 0.00
6.2: 0.06 0.00 0.01 0.00 0.01 0.05 0.01
6.4: 0.15 0.01 0.03 0.00 0.02 0.09 0.06
6.6: 0.34 0.03 0.08 0.00 0.05 0.18 0.16
6.8: 0.33 0.03 0.08 0.00 0.05 0.15 0.19
7.0: 0.20 0.02 0.05 0.00 0.03 0.10 0.11
7.2: 0.18 0.01 0.04 0.00 0.02 0.11 0.07
7.4: 0.18 0.01 0.05 0.00 0.01 0.11 0.08
7.6: 0.33 0.03 0.10 0.00 0.01 0.15 0.18
7.8: 0.26 0.02 0.08 0.00 0.00 0.11 0.15
8.0: 0.15 0.01 0.04 0.00 0.00 0.07 0.08
8.2: 0.14 0.01 0.04 0.00 0.00 0.08 0.06
8.4: 0.16 0.01 0.04 0.00 0.00 0.10 0.06
8.6: 0.11 0.01 0.03 0.00 0.00 0.07 0.04
8.8: 0.12 0.01 0.03 0.00 0.01 0.05 0.07
9.0: 0.20 0.01 0.04 0.00 0.01 0.10 0.10
9.2: 0.24 0.01 0.06 0.00 0.02 0.15 0.09
9.4: 0.24 0.01 0.06 0.00 0.02 0.10 0.14
9.6: 0.23 0.01 0.06 0.00 0.02 0.12 0.11
9.8: 0.22 0.01 0.05 0.00 0.02 0.09 0.13
10.0: 0.24 0.02 0.05 0.00 0.01 0.14 0.10
10.2: 0.28 0.02 0.05 0.00 0.01 0.15 0.13
10.4: 0.34 0.03 0.06 0.00 0.01 0.19 0.16
10.6: 0.34 0.03 0.06 0.00 0.01 0.14 0.20
10.8: 0.28 0.03 0.05 0.00 0.01 0.14 0.14
11.0: 0.34 0.03 0.06 0.00 0.02 0.16 0.18
11.2: 0.35 0.04 0.06 0.00 0.02 0.18 0.17
11.4: 0.48 0.05 0.08 0.00 0.03 0.27 0.20
11.6: 0.45 0.05 0.07 0.00 0.02 0.21 0.24
11.8: 0.35 0.04 0.05 0.00 0.01 0.16 0.19
12.0: 0.36 0.05 0.06 0.00 0.01 0.20 0.16
12.2: 0.33 0.05 0.06 0.00 0.01 0.13 0.20
12.4: 0.34 0.05 0.06 0.00 0.01 0.17 0.17
12.6: 0.33 0.04 0.06 0.00 0.01 0.18 0.16
12.8: 0.37 0.04 0.07 0.00 0.01 0.20 0.16
13.0: 0.43 0.05 0.08 0.00 0.01 0.20 0.23
13.2: 0.41 0.05 0.07 0.00 0.01 0.19 0.22
13.4: 0.37 0.04 0.07 0.00 0.01 0.17 0.20
13.6: 0.33 0.03 0.06 0.00 0.00 0.18 0.15
13.8: 0.37 0.03 0.06 0.00 0.00 0.19 0.18
14.0: 0.30 0.03 0.05 0.00 0.00 0.15 0.16

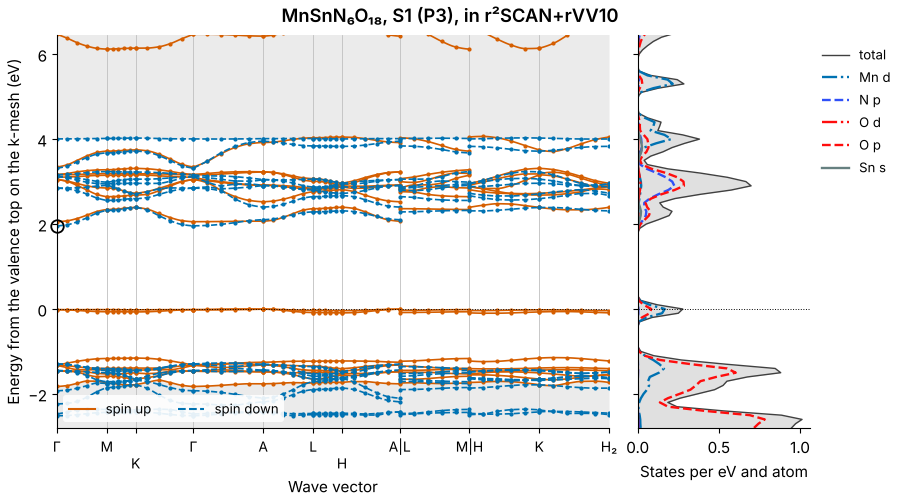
Bands and density of states of S1, in its cell of 26 atoms. The gap is 1.96 eV and indirect. The valence top lies between Γ and A with most weight on Mn d, and the conduction bottom at Γ with most on N p. Dots are calculated levels and lines join them in order of energy; only 16 bands round the valence top were kept for each spin, and any others lie in the grey areas. A ring marks the conduction bottom.

S10, an ordered state, has 26 atoms in the cell that was calculated.
Its relaxation, from the learned potential's structure, with the volume in Å³/atom, the pressure in GPa, the largest force in eV/Å and the energy in meV/atom above the last step's:
12.520 +0.82 0.303 +1.65
12.271 +1.22 0.303 +1.83
12.441 -0.41 0.233 +0.67
12.371 -0.61 0.188 +0.99
12.439 -0.06 0.132 +0.33
12.434 -0.09 0.140 +0.27
12.439 -0.20 0.050 +0.05
12.445 -0.31 0.081 +0.22
12.417 -0.16 0.025 0.00
Relaxed:
P-1; a 6.943, b 7.128, c 7.864, α 87.4, β 66.4, γ 66.1
Mn 1b 0.000 0.000 0.500
Sn 1c 0.000 0.500 0.000
N 2i 0.540 0.780 0.294
N 2i 0.117 0.817 0.117
N 2i 0.825 0.680 0.708
O 2i 0.739 0.668 0.607
O 2i 0.783 0.590 0.861
O 2i 0.706 0.590 0.254
O 2i 0.711 0.155 0.930
O 2i 0.928 0.239 0.015
O 2i 0.429 0.087 0.799
O 2i 0.360 0.802 0.432
O 2i 0.027 0.158 0.717
O 2i 0.047 0.229 0.317
Mn has 6 O at 2.16–2.20 Å; Sn has 6 O at 2.08–2.10 Å; N has 3 O at 1.20–1.32 Å.
By those neighbours, no two Mn share an anion; no two Sn share an anion; no two N share an anion. All the bonds between cations and anions together form a three-dimensional network.

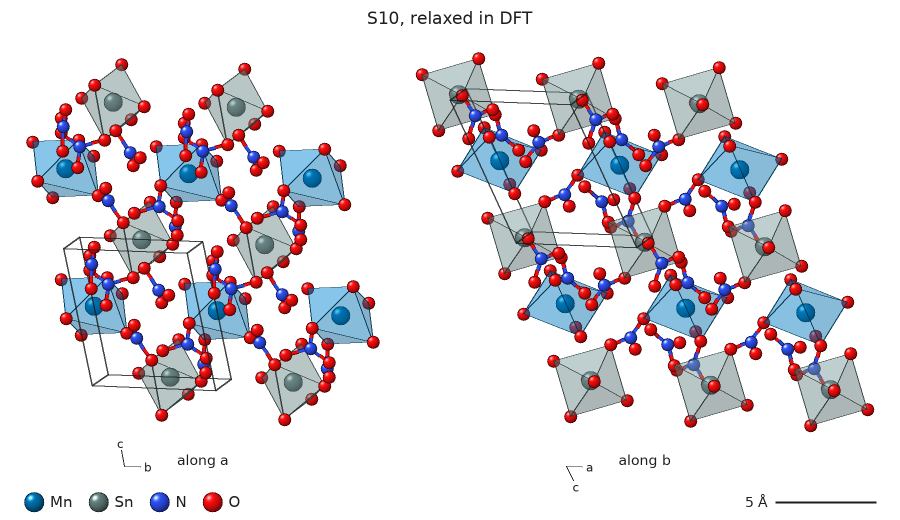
S10, relaxed in DFT, seen along a (left) and along b (right), with its conventional cell outlined. Polyhedra are drawn round Mn and Sn.

Volume 12.42 Å³/atom. Energy +9.0 meV/atom above DFT's lowest, where the learned potential had +5.0 above its own lowest of these.
On the final k-mesh, 4×4×3, the largest force is 0.027 eV/Å.
The gap is 2.13 eV, and the smallest direct one 2.30 eV.
The valence top lies at R in the up spin, and is 63% Mn d and 34% O p. Its inverse masses along x, y and z are 0.15, 0.01 and 0.25 per electron mass.
The conduction bottom lies at Γ in the down spin, and is 41% O p, 28% N p, 15% Sn s, 6% Mn d and 5% O s. Its inverse masses along x, y and z are 0.25, 0.30 and 0.54 per electron mass.
The net moment's size is 5.00 μB for the 26 atoms, with Mn 4.43 in the atoms' spheres.
The relaxation and the bands in r²SCAN+rVV10 took 4749 s on 16 CPU cores (AMD EPYC).
The bands nearest the valence top, in eV from it, for the up spin:
Γ: -1.73 -1.68 -1.55 -1.48 -1.45 -1.25 -0.17 -0.03 2.31 2.80 2.90 3.05 3.15 3.17 3.55 6.18
X: -1.75 -1.58 -1.55 -1.54 -1.43 -1.30 -0.15 -0.08 2.33 2.81 2.90 3.04 3.06 3.21 3.71 6.08
Y: -1.71 -1.58 -1.54 -1.52 -1.43 -1.29 -0.15 -0.04 2.26 2.80 2.91 2.92 3.12 3.14 3.89 6.20
Z: -1.75 -1.60 -1.54 -1.48 -1.47 -1.30 -0.14 -0.04 2.40 2.85 2.88 2.97 3.12 3.21 3.57 6.06
R: -1.78 -1.58 -1.54 -1.48 -1.43 -1.36 -0.14 0.00 2.38 2.74 2.83 3.10 3.20 3.21 3.64 5.84
T: -1.69 -1.67 -1.59 -1.57 -1.45 -1.30 -0.16 -0.07 2.53 2.77 2.85 2.95 3.02 3.22 3.75 6.19
U: -1.69 -1.59 -1.56 -1.52 -1.49 -1.34 -0.14 0.00 2.32 2.75 2.93 2.95 3.00 3.38 3.71 6.31
V: -1.74 -1.69 -1.56 -1.49 -1.45 -1.33 -0.13 -0.09 2.50 2.73 2.85 2.85 3.16 3.18 3.87 6.25
0.5 of the way from Γ to X: -1.74 -1.61 -1.55 -1.52 -1.44 -1.27 -0.16 -0.05 2.32 2.80 2.91 3.02 3.12 3.19 3.63 6.09
0.5 of the way from Y to Γ: -1.74 -1.61 -1.55 -1.50 -1.44 -1.27 -0.16 -0.04 2.28 2.84 2.84 3.00 3.10 3.18 3.74 6.18
0.5 of the way from Γ to Z: -1.74 -1.64 -1.57 -1.49 -1.45 -1.27 -0.15 -0.05 2.36 2.81 2.89 3.00 3.11 3.22 3.58 6.08
0.5 of the way from R to Γ: -1.75 -1.60 -1.57 -1.49 -1.44 -1.29 -0.15 -0.01 2.34 2.81 2.87 3.02 3.18 3.20 3.61 5.94
0.5 of the way from Γ to T: -1.78 -1.61 -1.57 -1.53 -1.44 -1.28 -0.16 -0.06 2.37 2.85 2.88 3.02 3.07 3.18 3.65 6.14
0.5 of the way from U to Γ: -1.72 -1.61 -1.57 -1.53 -1.45 -1.28 -0.15 -0.01 2.29 2.82 2.87 2.97 3.07 3.31 3.64 6.06
0.5 of the way from Γ to V: -1.74 -1.68 -1.55 -1.49 -1.44 -1.29 -0.15 -0.06 2.40 2.77 2.86 2.97 3.12 3.20 3.73 6.14
The bands nearest the valence top, in eV from it, for the down spin:
Γ: -2.54 -2.53 -1.91 -1.78 -1.64 -1.57 -1.47 -1.45 2.13 2.85 2.86 2.94 3.01 3.24 3.44 3.97
X: -2.58 -2.37 -1.86 -1.77 -1.69 -1.55 -1.50 -1.46 2.36 2.57 2.92 2.94 2.96 3.10 3.74 3.96
Y: -2.57 -2.53 -1.94 -1.83 -1.66 -1.50 -1.47 -1.40 2.29 2.56 2.84 2.85 2.95 3.20 3.92 3.95
Z: -2.52 -2.48 -1.88 -1.84 -1.64 -1.56 -1.50 -1.44 2.43 2.50 2.83 2.92 3.04 3.28 3.60 3.96
R: -2.60 -2.44 -1.89 -1.77 -1.62 -1.56 -1.50 -1.40 2.40 2.41 2.89 2.91 3.09 3.26 3.67 3.95
T: -2.54 -2.47 -1.80 -1.75 -1.63 -1.56 -1.54 -1.49 2.43 2.71 2.81 2.91 2.92 3.06 3.60 4.04
U: -2.51 -2.48 -1.93 -1.78 -1.57 -1.52 -1.49 -1.47 2.19 2.75 2.79 2.98 3.01 3.11 3.59 3.97
V: -2.53 -2.51 -1.81 -1.78 -1.65 -1.60 -1.53 -1.42 2.31 2.64 2.77 2.90 3.09 3.22 3.59 3.99
0.5 of the way from Γ to X: -2.59 -2.42 -1.89 -1.77 -1.67 -1.54 -1.51 -1.45 2.22 2.73 2.89 2.94 2.99 3.15 3.61 3.96
0.5 of the way from Y to Γ: -2.58 -2.52 -1.93 -1.81 -1.65 -1.53 -1.47 -1.43 2.20 2.73 2.85 2.87 2.96 3.20 3.73 3.96
0.5 of the way from Γ to Z: -2.53 -2.52 -1.92 -1.80 -1.65 -1.56 -1.48 -1.45 2.23 2.73 2.84 2.93 3.02 3.26 3.52 3.97
0.5 of the way from R to Γ: -2.61 -2.45 -1.90 -1.79 -1.63 -1.55 -1.50 -1.43 2.18 2.73 2.86 2.91 3.06 3.22 3.57 3.96
0.5 of the way from Γ to T: -2.55 -2.50 -1.85 -1.79 -1.67 -1.54 -1.49 -1.47 2.27 2.75 2.85 2.92 2.98 3.11 3.64 3.98
0.5 of the way from U to Γ: -2.56 -2.45 -1.93 -1.79 -1.61 -1.54 -1.50 -1.44 2.17 2.82 2.85 2.91 2.94 3.21 3.57 3.97
0.5 of the way from Γ to V: -2.58 -2.47 -1.90 -1.78 -1.64 -1.57 -1.51 -1.42 2.22 2.70 2.83 2.90 3.07 3.23 3.58 3.97
The density of states per eV and atom, smeared by 0.1 eV, against the energy in eV from the valence top. An orbital's share counts only what lies in the atoms' spheres. Energies with no states are left out. Columns: total, N p, O p, Mn d, up, down.
-8.0: 0.17 0.04 0.08 0.00 0.06 0.11
-6.0: 0.04 0.00 0.02 0.00 0.02 0.01
-5.8: 0.28 0.01 0.14 0.00 0.14 0.14
-5.6: 0.07 0.00 0.03 0.00 0.03 0.04
-5.0: 0.12 0.00 0.08 0.00 0.08 0.04
-4.8: 0.39 0.01 0.24 0.00 0.20 0.19
-4.6: 0.24 0.01 0.15 0.00 0.10 0.14
-4.4: 0.07 0.00 0.05 0.00 0.05 0.02
-4.2: 0.31 0.00 0.20 0.01 0.21 0.09
-4.0: 0.53 0.01 0.35 0.02 0.30 0.23
-3.8: 0.75 0.01 0.51 0.03 0.43 0.32
-3.6: 1.00 0.01 0.70 0.02 0.51 0.48
-3.4: 1.08 0.01 0.78 0.02 0.51 0.58
-3.2: 1.05 0.01 0.77 0.02 0.50 0.55
-3.0: 0.93 0.01 0.70 0.01 0.45 0.48
-2.8: 1.03 0.00 0.79 0.01 0.50 0.53
-2.6: 1.04 0.00 0.81 0.01 0.47 0.56
-2.4: 0.29 0.00 0.23 0.00 0.10 0.19
-2.2: 0.07 0.00 0.05 0.01 0.06 0.01
-2.0: 0.34 0.00 0.23 0.04 0.24 0.10
-1.8: 0.73 0.00 0.53 0.06 0.42 0.31
-1.6: 0.98 0.00 0.65 0.16 0.54 0.44
-1.4: 0.66 0.00 0.42 0.14 0.37 0.29
-1.2: 0.11 0.00 0.04 0.05 0.10 0.01
-0.4: 0.01 0.00 0.00 0.00 0.01 0.00
-0.2: 0.18 0.00 0.05 0.11 0.18 0.00
0.0: 0.19 0.00 0.06 0.12 0.19 0.00
0.2: 0.01 0.00 0.00 0.01 0.01 0.00
2.0: 0.01 0.00 0.00 0.00 0.00 0.01
2.2: 0.13 0.03 0.05 0.00 0.04 0.09
2.4: 0.25 0.06 0.09 0.01 0.13 0.12
2.6: 0.18 0.05 0.07 0.01 0.05 0.13
2.8: 0.60 0.20 0.24 0.01 0.31 0.28
3.0: 0.67 0.22 0.27 0.02 0.33 0.34
3.2: 0.41 0.14 0.18 0.01 0.24 0.17
3.4: 0.09 0.03 0.04 0.00 0.05 0.03
3.6: 0.20 0.03 0.07 0.01 0.08 0.12
3.8: 0.19 0.03 0.06 0.03 0.10 0.09
4.0: 0.19 0.01 0.02 0.12 0.01 0.18
4.2: 0.17 0.01 0.02 0.12 0.00 0.17
4.4: 0.15 0.01 0.02 0.11 0.00 0.15
4.6: 0.05 0.00 0.01 0.03 0.00 0.05
5.0: 0.06 0.00 0.00 0.04 0.00 0.06
5.2: 0.28 0.01 0.02 0.22 0.00 0.28
5.4: 0.05 0.00 0.00 0.04 0.00 0.05
5.8: 0.01 0.00 0.00 0.00 0.01 0.00
6.0: 0.07 0.00 0.01 0.00 0.07 0.01
6.2: 0.19 0.01 0.03 0.00 0.11 0.08
6.4: 0.19 0.01 0.03 0.00 0.09 0.10
6.6: 0.12 0.01 0.02 0.00 0.07 0.06
6.8: 0.13 0.01 0.02 0.00 0.05 0.08
7.0: 0.14 0.01 0.03 0.00 0.07 0.07
7.2: 0.15 0.01 0.03 0.00 0.08 0.08
7.4: 0.19 0.01 0.04 0.00 0.10 0.09
7.6: 0.30 0.01 0.07 0.00 0.16 0.14
7.8: 0.38 0.02 0.10 0.00 0.19 0.19
8.0: 0.27 0.01 0.07 0.00 0.13 0.14
8.2: 0.26 0.01 0.07 0.00 0.12 0.14
8.4: 0.25 0.01 0.07 0.00 0.13 0.12
8.6: 0.29 0.02 0.08 0.00 0.16 0.13
8.8: 0.28 0.02 0.07 0.00 0.14 0.14
9.0: 0.25 0.01 0.06 0.00 0.14 0.10
9.2: 0.28 0.01 0.06 0.00 0.15 0.13
9.4: 0.32 0.02 0.06 0.00 0.15 0.17
9.6: 0.30 0.02 0.06 0.00 0.15 0.15
9.8: 0.31 0.02 0.06 0.00 0.17 0.15
10.0: 0.29 0.02 0.05 0.00 0.13 0.16
10.2: 0.27 0.02 0.04 0.00 0.14 0.13
10.4: 0.33 0.02 0.05 0.00 0.18 0.16
10.6: 0.34 0.03 0.05 0.00 0.17 0.17
10.8: 0.31 0.03 0.04 0.00 0.15 0.16
11.0: 0.33 0.03 0.05 0.00 0.15 0.18
11.2: 0.29 0.03 0.04 0.00 0.15 0.14
11.4: 0.32 0.03 0.05 0.00 0.17 0.15
11.6: 0.31 0.03 0.05 0.00 0.15 0.16
11.8: 0.30 0.03 0.05 0.00 0.15 0.15

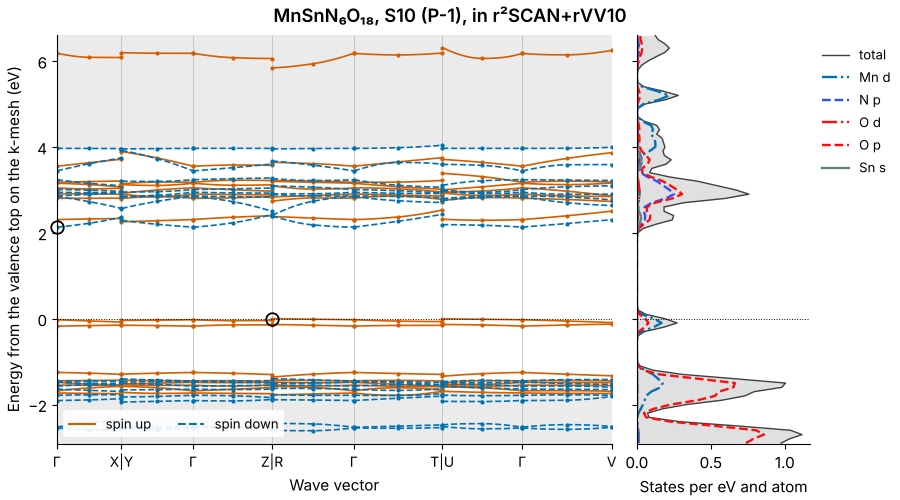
Bands and density of states of S10, in its cell of 26 atoms. The gap is 2.13 eV and indirect. The valence top lies at R with most weight on Mn d, and the conduction bottom at Γ with most on O p. Dots are calculated levels and lines join them in order of energy; only 16 bands round the valence top were kept for each spin, and any others lie in the grey areas. Rings mark the band edges.

S146, an ordered state, has 26 atoms in the cell that was calculated.
Relaxed:
P1; a 6.770, b 7.505, c 7.727, α 70.8, β 65.0, γ 66.0
Mn 0.064 0.961 0.965
Sn 0.557 0.504 0.467
N 0.937 0.168 0.287
N 0.794 0.392 0.765
N 0.597 0.917 0.287
N 0.092 0.721 0.702
N 0.301 0.561 0.207
N 0.442 0.148 0.754
O 0.958 0.843 0.810
O 0.638 0.516 0.851
O 0.396 0.992 0.788
O 0.192 0.665 0.095
O 0.310 0.669 0.683
O 0.416 0.270 0.592
O 0.880 0.070 0.448
O 0.389 0.655 0.260
O 0.394 0.976 0.367
O 0.824 0.358 0.246
O 0.330 0.386 0.265
O 0.716 0.727 0.324
O 0.818 0.385 0.589
O 0.100 0.101 0.147
O 0.714 0.025 0.166
O 0.034 0.652 0.618
O 0.948 0.265 0.827
O 0.504 0.189 0.857
Mn has 6 O at 2.09–2.17 Å; Sn has 6 O at 2.09–2.11 Å; N has 3 O at 1.20–1.32 Å.
By those neighbours, no two Mn share an anion; no two Sn share an anion; no two N share an anion. All the bonds between cations and anions together form a three-dimensional network.
Volume 12.27 Å³/atom. Energy +12.7 meV/atom above DFT's lowest, where the learned potential had +13.7 above its own lowest of these.
On the final k-mesh, 4×4×4, the largest force is 0.026 eV/Å.
The gap is 2.67 eV, and the smallest direct one 2.69 eV.
The valence top lies at Y in the up spin, and is 64% Mn d and 31% O p. Its inverse masses along x, y and z are 0.02, 0.06 and 0.02 per electron mass.
The conduction bottom lies at R in the up spin, and is 48% O p, 30% N p, 12% Sn s and 4% O s. Its inverse masses along x, y and z are 0.23, 0.47 and 0.18 per electron mass.
The net moment's size is 5.00 μB for the 26 atoms, with Mn 4.39 in the atoms' spheres.
The relaxation and the bands in r²SCAN+rVV10 took 6457 s on 16 CPU cores (AMD EPYC).

S176, an ordered state, has 26 atoms in the cell that was calculated.
Relaxed:
R-3; a 7.913, b 7.913, c 22.866, α 90.0, β 90.0, γ 120.0
Mn 3a 0.000 0.000 0.000
Sn 3b 0.333 0.667 0.167
N 18f 0.678 0.889 0.090
O 18f 0.548 0.701 0.227
O 18f 0.746 0.809 0.118
O 18f 0.235 0.250 0.045
Mn has 6 O at 2.18 Å; Sn has 6 O at 2.10 Å; N has 3 O at 1.21–1.32 Å.
By those neighbours, no two Mn share an anion; no two Sn share an anion; no two N share an anion. All the bonds between cations and anions together form a three-dimensional network.
Volume 15.90 Å³/atom. Energy +20.8 meV/atom above DFT's lowest, where the learned potential had +14.7 above its own lowest of these.
On the final k-mesh, 4×4×3, the largest force is 0.039 eV/Å.
The gap is 2.41 eV, and the smallest direct one 2.43 eV.
The valence top lies at F in the up spin, and is 64% Mn d and 32% O p. Its inverse masses along x, y and z are 0.20, 0.29 and 0.33 per electron mass.
The conduction bottom lies at F in the down spin, and is 43% O p, 27% N p, 13% Sn s, 9% Mn d and 4% O s. Its inverse masses along x, y and z are 0.37, 0.26 and 0.30 per electron mass.
The net moment's size is 5.00 μB for the 26 atoms, with Mn 4.43 in the atoms' spheres.
The relaxation and the bands in r²SCAN+rVV10 took 4331 s on 16 CPU cores (AMD EPYC).

S2, an ordered state, has 26 atoms in the cell that was calculated.
Its relaxation, from the learned potential's structure, with the volume in Å³/atom, the pressure in GPa, the largest force in eV/Å and the energy in meV/atom above the last step's:
12.901 +0.84 0.317 +1.27
12.644 +1.26 0.328 +2.01
12.906 -0.30 0.212 +0.62
12.962 -0.88 0.468 +1.49
12.992 -0.18 0.138 +0.28
12.882 +0.09 0.085 +0.02
12.914 -0.16 0.036 0.00
Relaxed:
P-1; a 6.800, b 7.324, c 7.487, α 70.5, β 73.5, γ 79.8
Mn 1b 0.000 0.000 0.500
Sn 1e 0.500 0.500 0.000
N 2i 0.262 0.743 0.251
N 2i 0.858 0.292 0.159
N 2i 0.371 0.241 0.412
O 2i 0.746 0.877 0.463
O 2i 0.147 0.843 0.899
O 2i 0.857 0.381 0.683
O 2i 0.770 0.096 0.719
O 2i 0.221 0.532 0.923
O 2i 0.483 0.327 0.450
O 2i 0.371 0.265 0.230
O 2i 0.936 0.280 0.294
O 2i 0.443 0.716 0.136
Mn has 6 O at 2.13–2.20 Å; Sn has 6 O at 2.08–2.09 Å; N has 3 O at 1.21–1.32 Å.
By those neighbours, no two Mn share an anion; no two Sn share an anion; no two N share an anion. All the bonds between cations and anions together form a three-dimensional network.

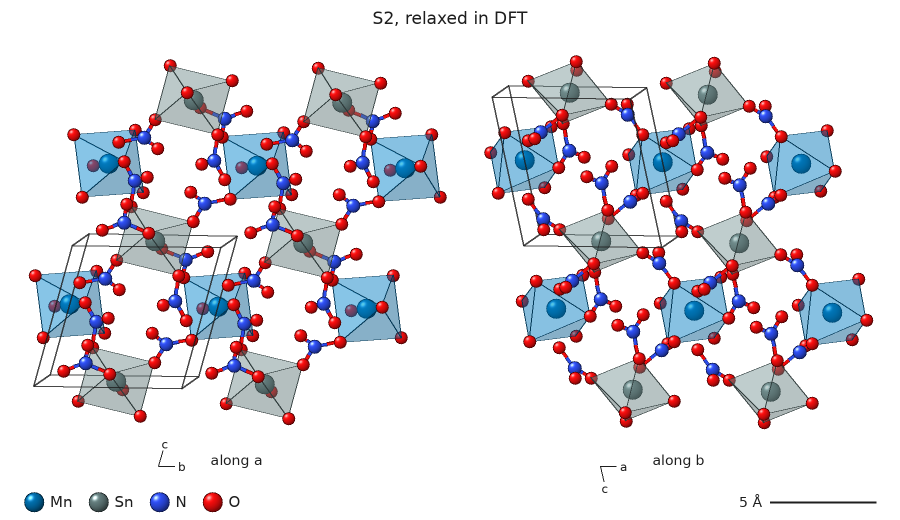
S2, relaxed in DFT, seen along a (left) and along b (right), with its conventional cell outlined. Polyhedra are drawn round Mn and Sn.

Volume 12.91 Å³/atom. Energy +6.0 meV/atom above DFT's lowest, where the learned potential had +2.1 above its own lowest of these.
On the final k-mesh, 4×4×4, the largest force is 0.040 eV/Å.
The gap is 2.11 eV, and the smallest direct one 2.31 eV.
The valence top lies at V in the up spin, and is 64% Mn d and 32% O p. Its inverse masses along x, y and z are 0.22, 0.41 and 0.17 per electron mass.
The conduction bottom lies at U in the down spin, and is 45% O p, 26% N p, 12% Sn s, 10% Mn d and 3% O s. Its inverse masses along x, y and z are 0.30, 0.30 and 0.14 per electron mass.
The net moment's size is 5.00 μB for the 26 atoms, with Mn 4.43 in the atoms' spheres.
The relaxation and the bands in r²SCAN+rVV10 took 5558 s on 16 CPU cores (Intel(R) Xeon(R) Processor @ 2.80GHz).
The bands nearest the valence top, in eV from it, for the up spin:
Γ: -1.86 -1.83 -1.81 -1.74 -1.58 -1.44 -0.29 -0.01 2.30 2.67 2.69 2.76 2.93 2.93 3.44 6.05
X: -1.92 -1.81 -1.79 -1.65 -1.58 -1.47 -0.23 -0.10 2.24 2.63 2.67 2.79 2.85 3.02 3.62 6.05
Y: -1.94 -1.80 -1.73 -1.66 -1.62 -1.47 -0.23 -0.10 2.36 2.67 2.73 2.84 2.86 2.96 3.50 6.01
Z: -1.92 -1.80 -1.79 -1.66 -1.58 -1.44 -0.22 -0.07 2.39 2.50 2.77 2.80 2.82 3.11 3.47 5.94
R: -1.96 -1.79 -1.79 -1.70 -1.59 -1.46 -0.24 -0.06 2.27 2.65 2.68 2.71 2.90 3.03 3.61 5.82
T: -1.93 -1.80 -1.78 -1.74 -1.61 -1.45 -0.26 -0.12 2.46 2.57 2.65 2.78 2.96 3.00 3.56 6.29
U: -1.89 -1.82 -1.80 -1.72 -1.58 -1.45 -0.20 -0.17 2.42 2.44 2.63 2.86 2.93 3.01 3.63 6.13
V: -1.97 -1.82 -1.79 -1.77 -1.62 -1.49 -0.20 0.00 2.34 2.61 2.70 2.82 2.89 2.93 3.58 6.10
0.5 of the way from Γ to X: -1.89 -1.83 -1.80 -1.70 -1.58 -1.45 -0.25 -0.06 2.26 2.65 2.70 2.75 2.88 2.99 3.53 6.03
0.5 of the way from Y to Γ: -1.92 -1.80 -1.76 -1.71 -1.60 -1.45 -0.26 -0.06 2.33 2.67 2.71 2.80 2.90 2.94 3.47 6.00
0.5 of the way from Γ to Z: -1.88 -1.81 -1.80 -1.72 -1.58 -1.43 -0.26 -0.04 2.34 2.57 2.74 2.79 2.85 3.04 3.46 5.99
0.5 of the way from R to Γ: -1.89 -1.82 -1.80 -1.72 -1.58 -1.45 -0.27 -0.03 2.28 2.63 2.69 2.75 2.90 3.00 3.53 5.86
0.5 of the way from Γ to T: -1.90 -1.81 -1.79 -1.73 -1.59 -1.44 -0.26 -0.07 2.37 2.62 2.67 2.78 2.87 3.03 3.49 6.00
0.5 of the way from U to Γ: -1.87 -1.82 -1.80 -1.74 -1.57 -1.44 -0.23 -0.11 2.30 2.56 2.69 2.82 2.92 2.99 3.53 6.03
0.5 of the way from Γ to V: -1.88 -1.80 -1.76 -1.76 -1.60 -1.46 -0.25 -0.01 2.31 2.65 2.71 2.76 2.89 2.96 3.53 5.98
The bands nearest the valence top, in eV from it, for the down spin:
Γ: -2.73 -2.72 -2.00 -1.96 -1.80 -1.80 -1.76 -1.71 2.26 2.36 2.73 2.77 2.81 2.97 3.35 3.91
X: -2.69 -2.67 -2.00 -1.95 -1.83 -1.77 -1.76 -1.61 2.28 2.33 2.66 2.71 2.89 2.90 3.65 3.88
Y: -2.72 -2.67 -2.05 -2.02 -1.85 -1.79 -1.70 -1.62 2.40 2.40 2.71 2.75 2.77 2.88 3.52 3.86
Z: -2.78 -2.66 -2.00 -1.97 -1.81 -1.78 -1.76 -1.62 2.17 2.43 2.68 2.81 2.86 2.99 3.50 3.89
R: -2.63 -2.61 -1.95 -1.94 -1.85 -1.79 -1.75 -1.66 2.31 2.33 2.62 2.72 2.90 2.94 3.64 3.87
T: -2.73 -2.62 -2.09 -1.90 -1.84 -1.75 -1.71 -1.71 2.20 2.54 2.62 2.69 2.92 3.00 3.39 3.90
U: -2.74 -2.62 -2.03 -1.89 -1.78 -1.77 -1.72 -1.69 2.11 2.49 2.68 2.74 2.86 2.98 3.40 3.92
V: -2.65 -2.62 -2.08 -1.93 -1.79 -1.74 -1.73 -1.69 2.17 2.62 2.65 2.75 2.78 2.94 3.45 3.94
0.5 of the way from Γ to X: -2.73 -2.70 -2.01 -1.94 -1.82 -1.79 -1.76 -1.65 2.27 2.34 2.69 2.73 2.84 2.95 3.50 3.90
0.5 of the way from Y to Γ: -2.74 -2.67 -2.03 -1.99 -1.85 -1.78 -1.72 -1.67 2.31 2.40 2.70 2.76 2.82 2.92 3.43 3.89
0.5 of the way from Γ to Z: -2.78 -2.66 -2.00 -1.97 -1.82 -1.77 -1.75 -1.67 2.23 2.36 2.72 2.78 2.84 2.98 3.42 3.90
0.5 of the way from R to Γ: -2.70 -2.65 -1.99 -1.93 -1.85 -1.80 -1.73 -1.67 2.27 2.38 2.68 2.70 2.88 2.94 3.49 3.89
0.5 of the way from Γ to T: -2.75 -2.63 -2.04 -1.93 -1.84 -1.77 -1.75 -1.67 2.24 2.42 2.68 2.77 2.87 2.94 3.44 3.90
0.5 of the way from U to Γ: -2.75 -2.67 -2.02 -1.89 -1.82 -1.78 -1.76 -1.68 2.23 2.40 2.66 2.72 2.86 2.97 3.46 3.89
0.5 of the way from Γ to V: -2.74 -2.64 -2.03 -1.98 -1.84 -1.76 -1.71 -1.67 2.21 2.45 2.71 2.76 2.82 2.94 3.44 3.91
The density of states per eV and atom, smeared by 0.1 eV, against the energy in eV from the valence top. An orbital's share counts only what lies in the atoms' spheres. Energies with no states are left out. Columns: total, N p, O p, Mn d, Sn p, up, down.
-6.4: 0.03 0.00 0.02 0.00 0.00 0.02 0.01
-6.2: 0.27 0.02 0.13 0.00 0.00 0.14 0.13
-6.0: 0.08 0.01 0.04 0.00 0.00 0.03 0.05
-5.2: 0.10 0.00 0.06 0.00 0.01 0.07 0.04
-5.0: 0.38 0.01 0.24 0.00 0.03 0.20 0.18
-4.8: 0.26 0.01 0.16 0.00 0.02 0.11 0.15
-4.6: 0.04 0.00 0.03 0.00 0.00 0.03 0.01
-4.4: 0.29 0.00 0.19 0.02 0.00 0.24 0.05
-4.2: 0.56 0.01 0.38 0.03 0.01 0.33 0.23
-4.0: 0.67 0.01 0.47 0.01 0.00 0.34 0.34
-3.8: 1.00 0.01 0.70 0.02 0.00 0.49 0.51
-3.6: 0.89 0.01 0.63 0.02 0.00 0.42 0.46
-3.4: 0.94 0.01 0.70 0.01 0.00 0.44 0.51
-3.2: 0.97 0.00 0.73 0.01 0.00 0.48 0.48
-3.0: 1.21 0.00 0.92 0.01 0.00 0.62 0.59
-2.8: 1.11 0.00 0.86 0.01 0.00 0.52 0.60
-2.6: 0.39 0.00 0.31 0.00 0.00 0.14 0.25
-2.4: 0.06 0.00 0.04 0.01 0.00 0.05 0.01
-2.2: 0.28 0.00 0.19 0.03 0.00 0.23 0.05
-2.0: 0.72 0.00 0.53 0.05 0.00 0.41 0.31
-1.8: 1.10 0.00 0.77 0.14 0.00 0.56 0.55
-1.6: 0.58 0.00 0.33 0.16 0.00 0.33 0.24
-1.4: 0.16 0.00 0.04 0.10 0.00 0.16 0.01
-1.2: 0.01 0.00 0.00 0.00 0.00 0.01 0.00
-0.4: 0.04 0.00 0.01 0.02 0.00 0.04 0.00
-0.2: 0.22 0.00 0.07 0.14 0.00 0.22 0.00
0.0: 0.12 0.00 0.03 0.07 0.00 0.12 0.00
2.0: 0.02 0.01 0.01 0.00 0.00 0.00 0.02
2.2: 0.21 0.05 0.08 0.01 0.00 0.06 0.15
2.4: 0.32 0.08 0.12 0.01 0.00 0.16 0.17
2.6: 0.51 0.17 0.20 0.01 0.00 0.28 0.24
2.8: 0.75 0.25 0.31 0.02 0.00 0.37 0.38
3.0: 0.45 0.15 0.19 0.01 0.00 0.26 0.19
3.2: 0.04 0.01 0.02 0.00 0.00 0.03 0.01
3.4: 0.16 0.02 0.06 0.01 0.00 0.05 0.10
3.6: 0.21 0.03 0.09 0.01 0.00 0.13 0.08
3.8: 0.11 0.01 0.01 0.07 0.00 0.01 0.10
4.0: 0.22 0.01 0.02 0.16 0.00 0.00 0.22
4.2: 0.09 0.00 0.01 0.06 0.00 0.00 0.09
4.4: 0.15 0.01 0.02 0.11 0.00 0.00 0.15
4.6: 0.01 0.00 0.00 0.01 0.00 0.00 0.01
4.8: 0.01 0.00 0.00 0.01 0.00 0.00 0.01
5.0: 0.19 0.00 0.01 0.15 0.00 0.00 0.19
5.2: 0.17 0.00 0.01 0.13 0.00 0.00 0.17
5.4: 0.01 0.00 0.00 0.01 0.00 0.00 0.01
5.8: 0.02 0.00 0.00 0.00 0.00 0.02 0.00
6.0: 0.13 0.01 0.02 0.00 0.01 0.10 0.03
6.2: 0.21 0.02 0.03 0.00 0.02 0.09 0.12
6.4: 0.13 0.01 0.02 0.00 0.01 0.06 0.06
6.6: 0.10 0.00 0.02 0.00 0.01 0.05 0.05
6.8: 0.08 0.00 0.01 0.00 0.01 0.04 0.05
7.0: 0.13 0.00 0.03 0.00 0.01 0.06 0.07
7.2: 0.26 0.01 0.05 0.00 0.05 0.14 0.12
7.4: 0.37 0.01 0.08 0.00 0.08 0.19 0.18
7.6: 0.25 0.01 0.06 0.00 0.04 0.14 0.11
7.8: 0.29 0.01 0.07 0.00 0.03 0.14 0.15
8.0: 0.40 0.02 0.10 0.00 0.03 0.20 0.19
8.2: 0.35 0.02 0.10 0.00 0.01 0.18 0.17
8.4: 0.34 0.01 0.10 0.00 0.00 0.19 0.15
8.6: 0.39 0.02 0.11 0.00 0.00 0.19 0.20
8.8: 0.31 0.01 0.07 0.00 0.00 0.16 0.15
9.0: 0.26 0.01 0.05 0.00 0.00 0.12 0.15
9.2: 0.20 0.01 0.04 0.00 0.00 0.09 0.11
9.4: 0.18 0.01 0.03 0.00 0.00 0.12 0.06
9.6: 0.24 0.02 0.04 0.00 0.01 0.13 0.11
9.8: 0.33 0.03 0.05 0.00 0.01 0.16 0.17
10.0: 0.32 0.02 0.05 0.00 0.01 0.15 0.17
10.2: 0.31 0.02 0.04 0.00 0.01 0.14 0.17
10.4: 0.28 0.02 0.04 0.00 0.01 0.12 0.16
10.6: 0.25 0.02 0.04 0.00 0.01 0.12 0.13
10.8: 0.28 0.03 0.04 0.00 0.01 0.16 0.12
11.0: 0.34 0.04 0.05 0.00 0.01 0.19 0.15
11.2: 0.36 0.04 0.05 0.00 0.01 0.18 0.18
11.4: 0.32 0.04 0.04 0.00 0.01 0.14 0.18
11.6: 0.31 0.04 0.04 0.00 0.01 0.15 0.16

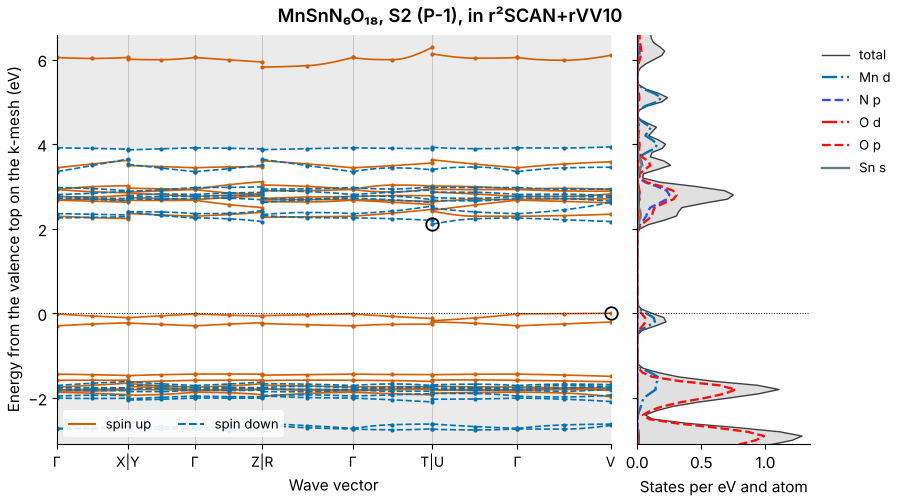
Bands and density of states of S2, in its cell of 26 atoms. The gap is 2.11 eV and indirect. The valence top lies at V with most weight on Mn d, and the conduction bottom at U with most on O p. Dots are calculated levels and lines join them in order of energy; only 16 bands round the valence top were kept for each spin, and any others lie in the grey areas. Rings mark the band edges.

S44, an ordered state, has 26 atoms in the cell that was calculated.
Relaxed:
P1; a 6.891, b 7.408, c 7.713, α 70.6, β 68.1, γ 69.5
Mn 0.375 0.551 0.543
Sn 0.979 0.009 0.999
N 0.706 0.321 0.763
N 0.660 0.809 0.325
N 0.923 0.760 0.790
N 0.244 0.686 0.225
N 0.302 0.186 0.666
N 0.205 0.173 0.145
O 0.210 0.269 0.242
O 0.168 0.344 0.705
O 0.118 0.770 0.354
O 0.408 0.552 0.248
O 0.244 0.022 0.746
O 0.124 0.716 0.750
O 0.832 0.251 0.630
O 0.717 0.973 0.248
O 0.820 0.703 0.734
O 0.817 0.883 0.905
O 0.469 0.826 0.430
O 0.530 0.449 0.758
O 0.744 0.270 0.928
O 0.785 0.650 0.297
O 0.359 0.064 0.053
O 0.210 0.736 0.061
O 0.483 0.183 0.557
O 0.006 0.189 0.138
Mn has 6 O at 2.10–2.49 Å (uncounted ones from 2.54); Sn has 6 O at 2.06–2.13 Å; N has 3 O at 1.20–1.36 Å.
By those neighbours, no two Mn share an anion; no two Sn share an anion; no two N share an anion. All the bonds between cations and anions together form a three-dimensional network.
Volume 12.80 Å³/atom. Energy +10.4 meV/atom above DFT's lowest, where the learned potential had +8.9 above its own lowest of these.
On the final k-mesh, 4×4×4, the largest force is 0.031 eV/Å.
The gap is 2.09 eV, and the smallest direct one 2.27 eV.
The valence top lies at V in the up spin, and is 66% Mn d and 32% O p. Its inverse masses along x, y and z are 0.15, 0.08 and 0.21 per electron mass.
The conduction bottom lies at V in the down spin, and is 40% O p, 36% N p, 8% Mn d, 8% Sn s and 3% O d. Its inverse masses along x, y and z are 0.21, 0.28 and 0.54 per electron mass.
The net moment's size is 5.00 μB for the 26 atoms, with Mn 4.42 in the atoms' spheres.
The relaxation and the bands in r²SCAN+rVV10 took 7534 s on 16 CPU cores (Intel(R) Xeon(R) Processor).

S5, an ordered state, has 26 atoms in the cell that was calculated.
Its relaxation, from the learned potential's structure, with the volume in Å³/atom, the pressure in GPa, the largest force in eV/Å and the energy in meV/atom above the last step's:
12.425 +0.85 0.311 +1.24
12.178 +1.24 0.315 +1.35
12.381 -0.27 0.087 +0.14
12.295 -0.42 0.125 +0.75
12.361 -0.09 0.063 -0.07
12.368 -0.17 0.037 0.00
Relaxed:
P-1; a 7.130, b 7.171, c 7.571, α 63.2, β 72.3, γ 71.4
Mn 1f 0.500 0.000 0.500
Sn 1c 0.000 0.500 0.000
N 2i 0.736 0.791 0.202
N 2i 0.834 0.237 0.429
N 2i 0.673 0.553 0.803
O 2i 0.586 0.660 0.657
O 2i 0.681 0.365 0.901
O 2i 0.616 0.684 0.246
O 2i 0.092 0.664 0.527
O 2i 0.254 0.909 0.448
O 2i 0.295 0.052 0.755
O 2i 0.081 0.251 0.900
O 2i 0.158 0.721 0.761
O 2i 0.243 0.339 0.152
Mn has 6 O at 2.14–2.25 Å; Sn has 6 O at 2.09 Å; N has 3 O at 1.20–1.32 Å.
By those neighbours, no two Mn share an anion; no two Sn share an anion; no two N share an anion. All the bonds between cations and anions together form a three-dimensional network.

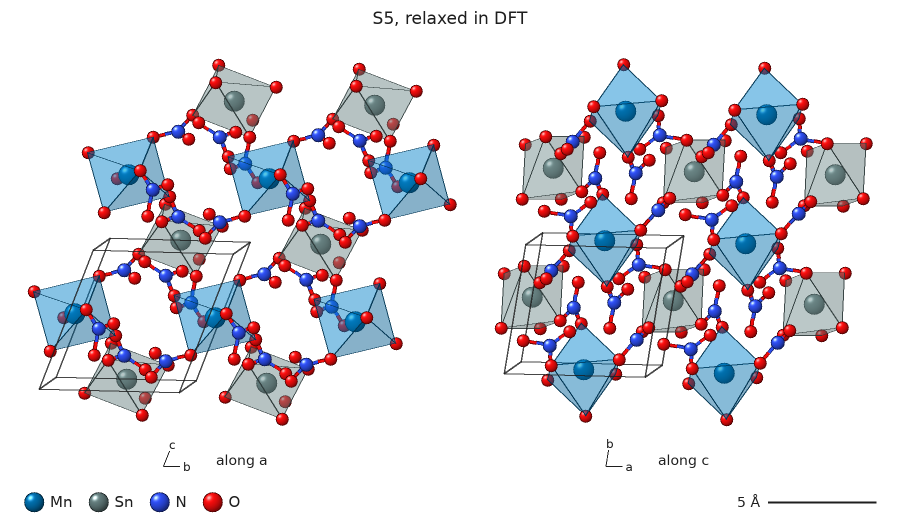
S5, relaxed in DFT, seen along a (left) and along c (right), with its conventional cell outlined. Polyhedra are drawn round Mn and Sn.

Volume 12.37 Å³/atom. Energy +4.5 meV/atom above DFT's lowest, where the learned potential had +2.7 above its own lowest of these.
On the final k-mesh, 4×4×4, the largest force is 0.037 eV/Å.
The gap is 2.33 eV, and the smallest direct one 2.42 eV.
The valence top lies at U in the up spin, and is 62% Mn d and 34% O p. Its inverse masses along x, y and z are 0.04, 0.10 and 0.16 per electron mass.
The conduction bottom lies at k = (-0.250, 0.000, 0.250) in the calculated cell's axes in the down spin, and is 42% O p, 37% N p, 11% Mn d, 4% Sn s and 3% O d. Its inverse masses along x, y and z are 0.19, 0.25 and 0.32 per electron mass.
The net moment's size is 5.00 μB for the 26 atoms, with Mn 4.43 in the atoms' spheres.
The relaxation and the bands in r²SCAN+rVV10 took 4603 s on 16 CPU cores (AMD EPYC).
The bands nearest the valence top, in eV from it, for the up spin:
Γ: -1.86 -1.68 -1.67 -1.59 -1.54 -1.33 -0.26 -0.05 2.70 2.72 2.90 2.98 3.03 3.09 3.31 6.09
X: -1.93 -1.70 -1.59 -1.53 -1.50 -1.32 -0.25 -0.05 2.70 2.71 2.92 2.94 3.08 3.12 3.30 6.03
Y: -1.92 -1.67 -1.63 -1.57 -1.49 -1.33 -0.24 -0.04 2.38 2.81 2.98 3.00 3.04 3.05 3.43 6.23
Z: -1.91 -1.71 -1.60 -1.57 -1.52 -1.35 -0.27 -0.06 2.65 2.68 2.96 3.00 3.05 3.15 3.40 6.04
R: -1.91 -1.71 -1.56 -1.56 -1.54 -1.37 -0.27 -0.02 2.50 2.84 2.89 2.92 3.03 3.25 3.32 5.95
T: -1.81 -1.68 -1.68 -1.60 -1.56 -1.35 -0.25 -0.07 2.60 2.75 2.88 2.96 3.07 3.10 3.44 6.25
U: -1.83 -1.71 -1.69 -1.60 -1.59 -1.34 -0.23 0.00 2.62 2.64 2.85 3.07 3.09 3.21 3.36 6.37
V: -1.84 -1.70 -1.69 -1.65 -1.53 -1.31 -0.29 -0.02 2.59 2.70 2.78 2.95 3.07 3.14 3.48 6.20
0.5 of the way from Γ to X: -1.83 -1.70 -1.66 -1.57 -1.51 -1.32 -0.25 -0.05 2.71 2.71 2.90 2.96 3.04 3.12 3.30 6.05
0.5 of the way from Y to Γ: -1.83 -1.68 -1.66 -1.56 -1.53 -1.32 -0.25 -0.05 2.49 2.83 2.86 3.01 3.05 3.12 3.35 6.13
0.5 of the way from Γ to Z: -1.77 -1.70 -1.68 -1.58 -1.53 -1.34 -0.27 -0.06 2.66 2.70 2.93 3.01 3.05 3.12 3.33 6.01
0.5 of the way from R to Γ: -1.86 -1.71 -1.59 -1.57 -1.53 -1.36 -0.27 -0.04 2.57 2.82 2.87 2.96 3.05 3.15 3.32 5.96
0.5 of the way from Γ to T: -1.83 -1.69 -1.62 -1.60 -1.53 -1.35 -0.24 -0.07 2.59 2.83 2.87 2.98 3.05 3.11 3.35 6.11
0.5 of the way from U to Γ: -1.77 -1.72 -1.67 -1.60 -1.53 -1.34 -0.24 -0.03 2.64 2.70 2.89 2.98 3.13 3.13 3.32 6.01
0.5 of the way from Γ to V: -1.78 -1.70 -1.66 -1.65 -1.52 -1.31 -0.28 -0.04 2.57 2.75 2.85 2.98 3.10 3.12 3.36 6.17
The bands nearest the valence top, in eV from it, for the down spin:
Γ: -2.60 -2.54 -1.98 -1.91 -1.64 -1.64 -1.55 -1.55 2.37 2.77 2.82 2.92 2.95 3.14 3.22 3.94
X: -2.56 -2.54 -1.95 -1.95 -1.78 -1.56 -1.55 -1.49 2.35 2.74 2.79 2.99 3.05 3.11 3.34 3.95
Y: -2.61 -2.47 -2.00 -1.92 -1.70 -1.60 -1.58 -1.45 2.42 2.45 2.81 2.99 3.04 3.10 3.45 3.92
Z: -2.54 -2.52 -1.96 -1.95 -1.79 -1.64 -1.54 -1.49 2.51 2.70 2.78 2.90 3.01 3.10 3.42 3.93
R: -2.56 -2.53 -1.91 -1.91 -1.76 -1.68 -1.52 -1.50 2.49 2.53 2.84 2.94 3.02 3.07 3.35 3.90
T: -2.52 -2.49 -2.07 -1.86 -1.69 -1.65 -1.57 -1.48 2.34 2.79 2.81 2.93 3.02 3.03 3.36 3.94
U: -2.60 -2.51 -2.15 -1.79 -1.65 -1.62 -1.57 -1.54 2.46 2.67 2.83 2.90 3.01 3.14 3.26 3.94
V: -2.65 -2.53 -1.94 -1.83 -1.67 -1.66 -1.62 -1.56 2.42 2.75 2.78 2.83 2.89 3.19 3.35 3.95
0.5 of the way from Γ to X: -2.60 -2.55 -1.97 -1.93 -1.72 -1.59 -1.55 -1.52 2.36 2.75 2.82 2.94 3.02 3.11 3.27 3.95
0.5 of the way from Y to Γ: -2.60 -2.52 -1.98 -1.92 -1.69 -1.60 -1.58 -1.48 2.37 2.59 2.80 2.96 3.08 3.09 3.32 3.93
0.5 of the way from Γ to Z: -2.60 -2.52 -2.00 -1.89 -1.74 -1.61 -1.56 -1.51 2.44 2.70 2.81 2.92 3.00 3.10 3.31 3.93
0.5 of the way from R to Γ: -2.60 -2.52 -2.01 -1.86 -1.73 -1.63 -1.53 -1.52 2.40 2.63 2.86 2.94 3.00 3.14 3.26 3.92
0.5 of the way from Γ to T: -2.56 -2.54 -2.01 -1.88 -1.76 -1.59 -1.56 -1.49 2.33 2.75 2.78 2.99 3.03 3.10 3.27 3.93
0.5 of the way from U to Γ: -2.62 -2.53 -2.08 -1.85 -1.66 -1.63 -1.56 -1.51 2.41 2.71 2.80 2.94 3.07 3.09 3.26 3.93
0.5 of the way from Γ to V: -2.64 -2.54 -1.93 -1.91 -1.65 -1.65 -1.61 -1.52 2.49 2.56 2.80 2.90 2.99 3.16 3.32 3.94
The density of states per eV and atom, smeared by 0.1 eV, against the energy in eV from the valence top. An orbital's share counts only what lies in the atoms' spheres. Energies with no states are left out. Columns: total, N p, O p, Mn d, Sn p, up, down.
-6.2: 0.01 0.00 0.00 0.00 0.00 0.00 0.00
-6.0: 0.16 0.01 0.08 0.00 0.00 0.09 0.07
-5.8: 0.21 0.01 0.10 0.00 0.00 0.09 0.11
-5.6: 0.01 0.00 0.00 0.00 0.00 0.00 0.01
-5.2: 0.06 0.00 0.04 0.00 0.00 0.04 0.02
-5.0: 0.29 0.01 0.18 0.00 0.02 0.15 0.14
-4.8: 0.33 0.01 0.21 0.00 0.02 0.17 0.16
-4.6: 0.14 0.00 0.09 0.00 0.01 0.08 0.06
-4.4: 0.33 0.00 0.22 0.02 0.01 0.22 0.11
-4.2: 0.40 0.01 0.26 0.02 0.01 0.18 0.21
-4.0: 0.35 0.00 0.23 0.02 0.00 0.23 0.12
-3.8: 0.64 0.01 0.44 0.02 0.00 0.34 0.30
-3.6: 0.88 0.01 0.61 0.02 0.00 0.43 0.44
-3.4: 0.85 0.01 0.62 0.01 0.00 0.39 0.46
-3.2: 1.05 0.01 0.78 0.01 0.00 0.51 0.54
-3.0: 1.05 0.01 0.79 0.01 0.00 0.54 0.51
-2.8: 1.29 0.01 0.99 0.01 0.00 0.65 0.65
-2.6: 1.00 0.00 0.78 0.01 0.00 0.44 0.56
-2.4: 0.21 0.00 0.16 0.01 0.00 0.08 0.13
-2.2: 0.23 0.00 0.16 0.02 0.00 0.20 0.03
-2.0: 0.52 0.00 0.36 0.05 0.00 0.29 0.22
-1.8: 0.67 0.00 0.44 0.11 0.00 0.39 0.28
-1.6: 0.99 0.00 0.67 0.16 0.00 0.52 0.47
-1.4: 0.37 0.00 0.21 0.11 0.00 0.23 0.14
-1.2: 0.06 0.00 0.02 0.03 0.00 0.06 0.00
-0.4: 0.06 0.00 0.02 0.03 0.00 0.06 0.00
-0.2: 0.17 0.00 0.05 0.10 0.00 0.17 0.00
0.0: 0.15 0.00 0.04 0.09 0.00 0.15 0.00
0.2: 0.01 0.00 0.00 0.01 0.00 0.01 0.00
2.2: 0.02 0.01 0.01 0.00 0.00 0.00 0.02
2.4: 0.20 0.06 0.07 0.01 0.00 0.05 0.15
2.6: 0.34 0.10 0.13 0.01 0.00 0.18 0.16
2.8: 0.61 0.19 0.24 0.02 0.00 0.31 0.30
3.0: 0.78 0.25 0.32 0.02 0.00 0.40 0.38
3.2: 0.45 0.13 0.19 0.01 0.00 0.25 0.20
3.4: 0.27 0.04 0.11 0.00 0.00 0.15 0.12
3.6: 0.03 0.00 0.01 0.00 0.00 0.02 0.01
3.8: 0.07 0.00 0.00 0.05 0.00 0.00 0.07
4.0: 0.22 0.01 0.02 0.16 0.00 0.00 0.22
4.2: 0.11 0.00 0.01 0.08 0.00 0.00 0.11
4.4: 0.15 0.01 0.02 0.11 0.00 0.00 0.15
4.6: 0.02 0.00 0.00 0.01 0.00 0.00 0.02
4.8: 0.01 0.00 0.00 0.01 0.00 0.00 0.01
5.0: 0.15 0.00 0.01 0.12 0.00 0.00 0.15
5.2: 0.17 0.00 0.01 0.13 0.00 0.00 0.17
5.4: 0.05 0.00 0.00 0.04 0.00 0.00 0.05
5.8: 0.01 0.00 0.00 0.00 0.00 0.01 0.00
6.0: 0.08 0.00 0.01 0.00 0.01 0.07 0.01
6.2: 0.21 0.02 0.03 0.00 0.03 0.12 0.09
6.4: 0.19 0.01 0.03 0.00 0.03 0.08 0.11
6.6: 0.11 0.00 0.02 0.00 0.01 0.06 0.06
6.8: 0.10 0.00 0.02 0.00 0.01 0.04 0.05
7.0: 0.19 0.01 0.04 0.00 0.02 0.10 0.09
7.2: 0.24 0.01 0.05 0.00 0.03 0.13 0.11
7.4: 0.28 0.01 0.06 0.00 0.03 0.15 0.13
7.6: 0.38 0.02 0.10 0.00 0.05 0.21 0.17
7.8: 0.32 0.01 0.08 0.00 0.04 0.15 0.17
8.0: 0.25 0.01 0.07 0.00 0.01 0.13 0.12
8.2: 0.24 0.01 0.07 0.00 0.00 0.11 0.13
8.4: 0.23 0.01 0.06 0.00 0.00 0.14 0.09
8.6: 0.23 0.01 0.06 0.00 0.00 0.14 0.09
8.8: 0.24 0.01 0.05 0.00 0.00 0.13 0.11
9.0: 0.30 0.02 0.06 0.00 0.00 0.13 0.17
9.2: 0.25 0.01 0.05 0.00 0.00 0.10 0.15
9.4: 0.27 0.01 0.06 0.00 0.01 0.13 0.14
9.6: 0.29 0.01 0.05 0.00 0.02 0.15 0.14
9.8: 0.28 0.02 0.05 0.00 0.02 0.15 0.14
10.0: 0.27 0.02 0.05 0.00 0.02 0.13 0.14
10.2: 0.28 0.02 0.05 0.00 0.02 0.15 0.13
10.4: 0.30 0.02 0.04 0.00 0.01 0.15 0.15
10.6: 0.33 0.03 0.05 0.00 0.01 0.17 0.17
10.8: 0.31 0.03 0.05 0.00 0.01 0.16 0.16
11.0: 0.31 0.03 0.05 0.00 0.01 0.16 0.15
11.2: 0.31 0.03 0.05 0.00 0.01 0.17 0.14
11.4: 0.34 0.04 0.06 0.00 0.01 0.17 0.17
11.6: 0.36 0.04 0.06 0.00 0.01 0.17 0.18
11.8: 0.30 0.03 0.05 0.00 0.01 0.12 0.18

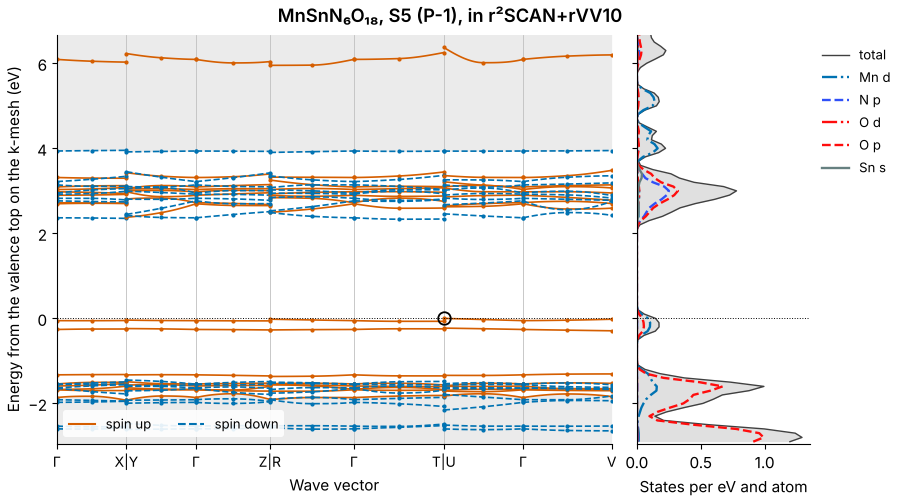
Bands and density of states of S5, in its cell of 26 atoms. The gap is 2.33 eV and indirect. The valence top lies at U with most weight on Mn d, and the conduction bottom at k = (-0.25, 0.00, 0.25) in the calculated cell's axes with most on O p. Dots are calculated levels and lines join them in order of energy; only 16 bands round the valence top were kept for each spin, and any others lie in the grey areas. A ring marks the valence top.

S6, an ordered state, has 52 atoms in the cell that was calculated.
Its relaxation, from the learned potential's structure, with the volume in Å³/atom, the pressure in GPa, the largest force in eV/Å and the energy in meV/atom above the last step's:
12.632 +0.83 0.323 +1.70
12.381 +1.23 0.342 +1.85
12.500 -0.15 0.182 +0.50
12.501 -0.75 0.597 +1.55
12.502 -0.15 0.129 +0.44
12.539 -0.12 0.173 +0.45
12.517 -0.16 0.239 +0.46
12.521 -0.19 0.207 +0.25
12.515 -0.18 0.126 +0.21
12.499 -0.04 0.145 +0.10
12.544 -0.26 0.137 +0.13
12.531 -0.20 0.041 +0.05
12.519 -0.21 0.105 +0.06
12.516 -0.18 0.043 +0.02
12.498 -0.17 0.028 0.00
Relaxed:
P1; a 7.347, b 9.040, c 10.295, α 93.7, β 107.3, γ 92.9
Mn 0.996 0.497 0.005
Mn 0.494 0.983 0.517
Sn 0.529 0.013 0.033
Sn 0.982 0.479 0.494
N 0.310 0.927 0.738
N 0.622 0.279 0.899
N 0.240 0.239 0.048
N 0.703 0.286 0.583
N 0.211 0.542 0.791
N 0.220 0.224 0.476
N 0.751 0.454 0.200
N 0.246 0.697 0.422
N 0.746 0.731 0.526
N 0.263 0.797 0.106
N 0.753 0.032 0.329
N 0.781 0.766 0.007
O 0.217 0.359 0.106
O 0.130 0.178 0.946
O 0.177 0.864 0.650
O 0.156 0.896 0.082
O 0.667 0.170 0.632
O 0.295 0.140 0.410
O 0.067 0.480 0.812
O 0.220 0.532 0.666
O 0.296 0.940 0.862
O 0.876 0.297 0.570
O 0.459 0.982 0.720
O 0.702 0.175 0.975
O 0.125 0.326 0.405
O 0.281 0.824 0.391
O 0.450 0.279 0.857
O 0.402 0.182 0.113
O 0.229 0.216 0.595
O 0.342 0.609 0.878
O 0.695 0.824 0.601
O 0.703 0.728 0.404
O 0.606 0.470 0.112
O 0.594 0.381 0.549
O 0.220 0.668 0.126
O 0.838 0.680 0.929
O 0.896 0.015 0.419
O 0.767 0.056 0.208
O 0.740 0.433 0.323
O 0.445 0.823 0.114
O 0.913 0.453 0.184
O 0.363 0.609 0.463
O 0.806 0.754 0.126
O 0.734 0.373 0.874
O 0.064 0.663 0.405
O 0.853 0.632 0.594
O 0.690 0.875 0.945
O 0.589 0.032 0.342
Mn has 6 O at 2.12–2.22 Å; Sn has 6 O at 2.08–2.12 Å; N has 3 O at 1.20–1.33 Å.
By those neighbours, no two Mn share an anion; no two Sn share an anion; no two N share an anion. All the bonds between cations and anions together form a three-dimensional network.

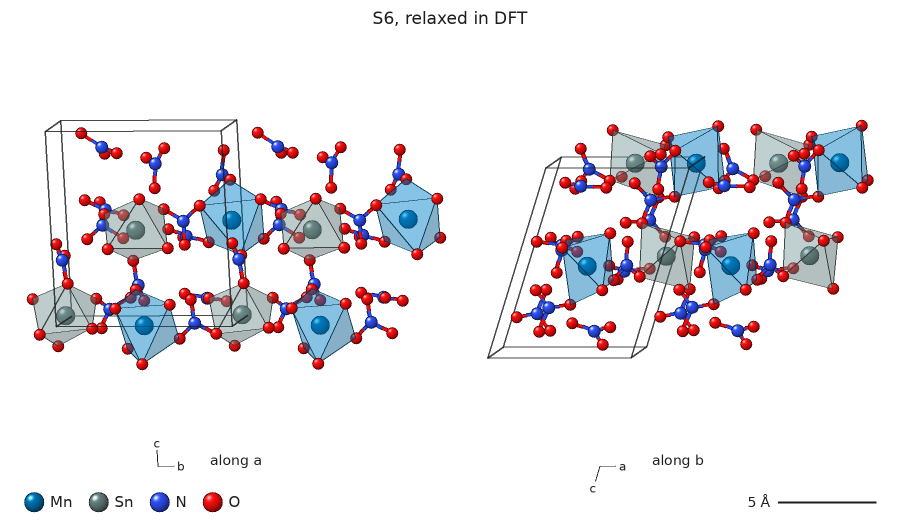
S6, relaxed in DFT, seen along a (left) and along b (right), with its conventional cell outlined. Polyhedra are drawn round Mn and Sn.

Volume 12.50 Å³/atom. Energy +4.6 meV/atom above DFT's lowest, where the learned potential had +3.8 above its own lowest of these.
On the final k-mesh, 4×3×3, the largest force is 0.028 eV/Å.
The gap is 2.42 eV, and the smallest direct one 2.49 eV.
The valence top lies at k = (0.000, 0.000, 0.000) in the calculated cell's axes in the up spin, and is 62% Mn d and 34% O p. Its inverse masses along x, y and z are 0.20, 0.18 and 0.05 per electron mass.
The conduction bottom lies at k = (0.500, 0.333, 0.333) in the calculated cell's axes in the down spin, and is 43% O p, 32% N p, 9% Sn s, 9% Mn d and 3% O s. Its inverse masses along x, y and z are 0.08, 0.09 and 0.22 per electron mass.
The net moment's size is 10.00 μB for the 52 atoms, with Mn 4.40 to 4.42 in the atoms' spheres.
The relaxation and the bands in r²SCAN+rVV10 took 22142 s on 16 CPU cores (AMD EPYC).
The density of states per eV and atom, smeared by 0.1 eV, against the energy in eV from the valence top. An orbital's share counts only what lies in the atoms' spheres. Energies with no states are left out. Columns: total, N p, O p, Mn d, Sn p, up, down.
-8.0: 0.02 0.00 0.01 0.00 0.00 0.00 0.01
-6.0: 0.07 0.00 0.03 0.00 0.00 0.04 0.03
-5.8: 0.16 0.01 0.08 0.00 0.00 0.08 0.08
-5.6: 0.14 0.01 0.07 0.00 0.00 0.07 0.08
-5.4: 0.01 0.00 0.01 0.00 0.00 0.00 0.01
-5.0: 0.08 0.00 0.05 0.00 0.01 0.06 0.03
-4.8: 0.38 0.01 0.24 0.00 0.02 0.21 0.17
-4.6: 0.52 0.01 0.34 0.00 0.03 0.25 0.27
-4.4: 0.21 0.00 0.13 0.00 0.01 0.10 0.11
-4.2: 0.29 0.00 0.19 0.01 0.00 0.21 0.08
-4.0: 0.62 0.01 0.42 0.03 0.00 0.36 0.26
-3.8: 0.76 0.01 0.52 0.02 0.00 0.41 0.35
-3.6: 0.79 0.01 0.56 0.02 0.00 0.38 0.42
-3.4: 0.83 0.01 0.60 0.02 0.00 0.41 0.42
-3.2: 1.01 0.01 0.74 0.02 0.00 0.51 0.50
-3.0: 1.14 0.01 0.86 0.02 0.00 0.54 0.60
-2.8: 1.12 0.00 0.86 0.01 0.00 0.53 0.59
-2.6: 0.86 0.00 0.67 0.01 0.00 0.38 0.48
-2.4: 0.22 0.00 0.17 0.00 0.00 0.07 0.15
-2.2: 0.18 0.00 0.13 0.01 0.00 0.15 0.03
-2.0: 0.56 0.00 0.40 0.05 0.00 0.34 0.21
-1.8: 0.71 0.00 0.49 0.09 0.00 0.42 0.30
-1.6: 0.89 0.00 0.58 0.16 0.00 0.47 0.42
-1.4: 0.41 0.00 0.25 0.09 0.00 0.22 0.18
-1.2: 0.12 0.00 0.06 0.05 0.00 0.12 0.01
-1.0: 0.01 0.00 0.01 0.01 0.00 0.01 0.00
-0.6: 0.02 0.00 0.01 0.01 0.00 0.02 0.00
-0.4: 0.10 0.00 0.03 0.06 0.00 0.10 0.00
-0.2: 0.12 0.00 0.03 0.07 0.00 0.12 0.00
0.0: 0.14 0.00 0.04 0.09 0.00 0.14 0.00
0.2: 0.01 0.00 0.00 0.01 0.00 0.01 0.00
2.4: 0.15 0.04 0.05 0.01 0.00 0.04 0.12
2.6: 0.48 0.13 0.18 0.02 0.00 0.19 0.29
2.8: 0.65 0.20 0.25 0.02 0.00 0.34 0.30
3.0: 0.71 0.22 0.29 0.02 0.00 0.38 0.33
3.2: 0.49 0.14 0.21 0.01 0.00 0.27 0.23
3.4: 0.20 0.04 0.08 0.00 0.00 0.12 0.08
3.6: 0.01 0.00 0.00 0.00 0.00 0.01 0.00
3.8: 0.08 0.00 0.00 0.06 0.00 0.00 0.08
4.0: 0.14 0.00 0.01 0.10 0.00 0.00 0.14
4.2: 0.24 0.01 0.02 0.17 0.00 0.00 0.24
4.4: 0.11 0.01 0.01 0.08 0.00 0.00 0.11
4.8: 0.01 0.00 0.00 0.01 0.00 0.00 0.01
5.0: 0.17 0.00 0.01 0.13 0.00 0.00 0.17
5.2: 0.16 0.00 0.01 0.12 0.00 0.00 0.16
5.4: 0.04 0.00 0.00 0.03 0.00 0.00 0.04
5.8: 0.01 0.00 0.00 0.00 0.00 0.01 0.00
6.0: 0.06 0.00 0.01 0.00 0.01 0.06 0.00
6.2: 0.12 0.01 0.02 0.00 0.01 0.08 0.03
6.4: 0.20 0.01 0.04 0.00 0.03 0.09 0.11
6.6: 0.34 0.02 0.06 0.00 0.07 0.17 0.18
6.8: 0.20 0.01 0.04 0.00 0.04 0.09 0.11
7.0: 0.12 0.01 0.02 0.00 0.01 0.06 0.06
7.2: 0.12 0.01 0.03 0.00 0.01 0.06 0.06
7.4: 0.20 0.01 0.04 0.00 0.01 0.11 0.09
7.6: 0.24 0.01 0.06 0.00 0.01 0.13 0.12
7.8: 0.29 0.02 0.07 0.00 0.01 0.14 0.15
8.0: 0.24 0.01 0.06 0.00 0.01 0.11 0.13
8.2: 0.19 0.01 0.05 0.00 0.01 0.10 0.09
8.4: 0.27 0.01 0.07 0.00 0.01 0.16 0.11
8.6: 0.29 0.01 0.07 0.00 0.01 0.16 0.12
8.8: 0.25 0.01 0.05 0.00 0.01 0.13 0.13
9.0: 0.23 0.01 0.05 0.00 0.01 0.12 0.11
9.2: 0.26 0.01 0.06 0.00 0.01 0.13 0.13
9.4: 0.27 0.01 0.06 0.00 0.01 0.13 0.14
9.6: 0.28 0.01 0.06 0.00 0.01 0.13 0.15
9.8: 0.33 0.01 0.07 0.00 0.02 0.16 0.17
10.0: 0.35 0.01 0.07 0.00 0.03 0.18 0.17
10.2: 0.35 0.02 0.07 0.00 0.03 0.18 0.17
10.4: 0.32 0.02 0.06 0.00 0.02 0.17 0.15
10.6: 0.35 0.02 0.06 0.00 0.02 0.17 0.18
10.8: 0.34 0.02 0.06 0.00 0.02 0.15 0.18
11.0: 0.31 0.02 0.05 0.00 0.01 0.14 0.17

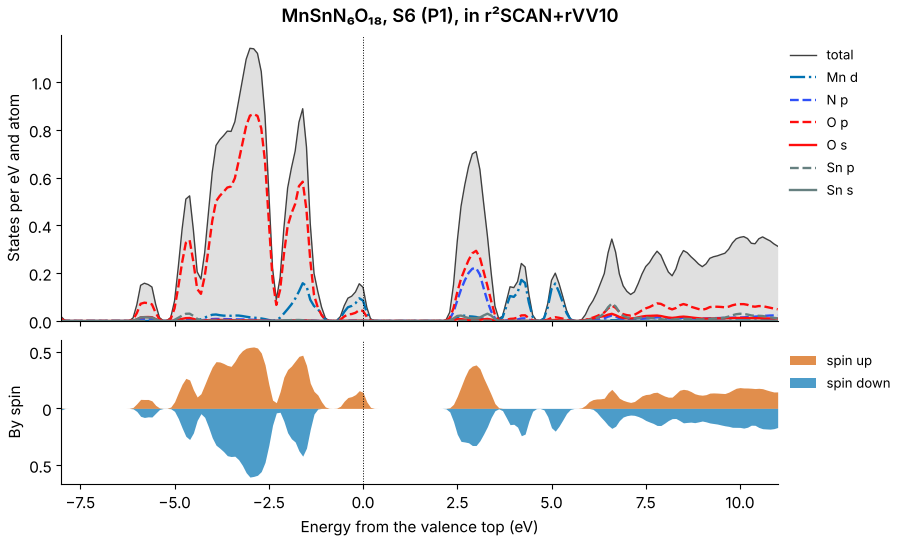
Density of states of S6, smeared by 0.1 eV. The gap on the k-mesh is 2.42 eV. The valence top has most weight on Mn d, and the conduction bottom on O p. No bands along a path were calculated for this cell of 52 atoms.

S7, an ordered state, has 52 atoms in the cell that was calculated.
Its relaxation, from the learned potential's structure, with the volume in Å³/atom, the pressure in GPa, the largest force in eV/Å and the energy in meV/atom above the last step's:
12.540 +0.81 0.325 +1.70
12.290 +1.16 0.339 +1.85
12.318 -0.13 0.327 +0.86
12.357 -0.56 0.174 +0.55
12.402 -0.10 0.101 +0.14
12.427 -0.09 0.179 +0.47
12.366 -0.11 0.080 +0.09
12.372 -0.24 0.113 +0.10
12.379 -0.17 0.045 +0.02
12.383 -0.14 0.091 +0.06
12.379 -0.19 0.059 0.00
12.352 -0.17 0.033 0.00
Relaxed:
P1; a 7.314, b 9.020, c 10.069, α 93.2, β 103.9, γ 93.1
Mn 0.786 0.264 0.237
Mn 0.232 0.733 0.748
Sn 0.741 0.240 0.732
Sn 0.330 0.787 0.260
N 0.000 0.443 0.629
N 0.055 0.676 0.988
N 0.023 0.992 0.272
N 0.505 0.793 0.561
N 0.453 0.037 0.815
N 0.593 0.544 0.244
N 0.423 0.061 0.129
N 0.531 0.221 0.438
N 0.491 0.484 0.767
N 0.008 0.302 0.011
N 0.058 0.560 0.328
N 0.970 0.979 0.714
O 0.978 0.105 0.328
O 0.185 0.945 0.341
O 0.097 0.338 0.639
O 0.635 0.785 0.659
O 0.993 0.307 0.879
O 0.600 0.526 0.363
O 0.634 0.063 0.824
O 0.414 0.915 0.859
O 0.051 0.570 0.605
O 0.334 0.774 0.562
O 0.826 0.428 0.643
O 0.392 0.237 0.350
O 0.652 0.457 0.166
O 0.510 0.195 0.561
O 0.952 0.624 0.052
O 0.935 0.926 0.167
O 0.522 0.661 0.186
O 0.340 0.125 0.770
O 0.471 0.488 0.645
O 0.600 0.388 0.836
O 0.502 0.960 0.210
O 0.150 0.357 0.088
O 0.540 0.827 0.444
O 0.866 0.073 0.639
O 0.229 0.583 0.307
O 0.015 0.428 0.342
O 0.535 0.154 0.099
O 0.870 0.241 0.045
O 0.254 0.058 0.089
O 0.028 0.656 0.861
O 0.993 0.986 0.837
O 0.208 0.760 0.047
O 0.696 0.223 0.422
O 0.415 0.565 0.839
O 0.037 0.887 0.647
O 0.962 0.664 0.334
Mn has 6 O at 2.12–2.21 Å; Sn has 6 O at 2.06–2.11 Å; N has 3 O at 1.20–1.33 Å.
By those neighbours, no two Mn share an anion; no two Sn share an anion; no two N share an anion. All the bonds between cations and anions together form a three-dimensional network.

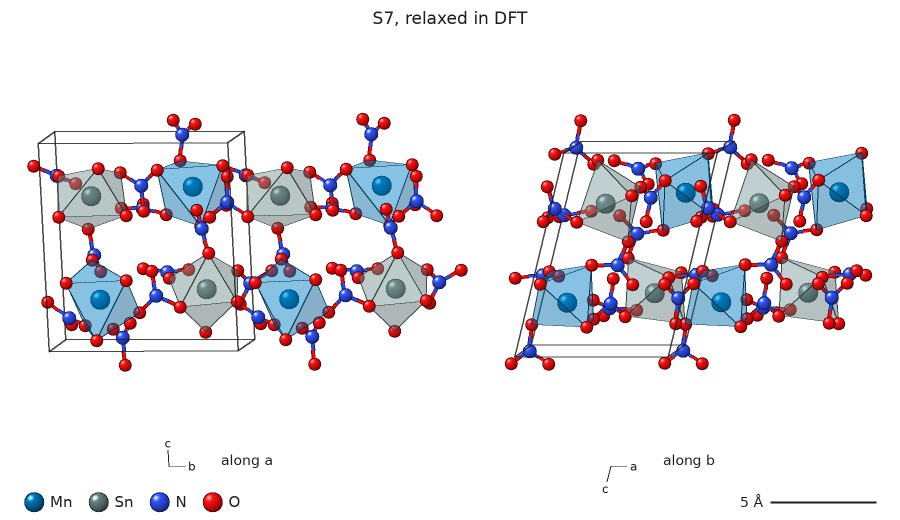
S7, relaxed in DFT, seen along a (left) and along b (right), with its conventional cell outlined. Polyhedra are drawn round Mn and Sn.

Volume 12.35 Å³/atom. Energy +4.2 meV/atom above DFT's lowest, where the learned potential had +4.1 above its own lowest of these.
On the final k-mesh, 4×3×3, the largest force is 0.038 eV/Å.
The gap is 2.44 eV, and the smallest direct one 2.50 eV.
The valence top lies at k = (0.000, 0.000, 0.000) in the calculated cell's axes in the up spin, and is 62% Mn d and 34% O p. Its inverse masses along x, y and z are 0.20, 0.17 and 0.05 per electron mass.
The conduction bottom lies at k = (0.500, 0.333, 0.333) in the calculated cell's axes in the down spin, and is 43% O p, 31% N p, 9% Mn d and 9% Sn s. Its inverse masses along x, y and z are 0.08, 0.20 and 0.09 per electron mass.
The net moment's size is 10.00 μB for the 52 atoms, with Mn 4.41 in the atoms' spheres.
The relaxation and the bands in r²SCAN+rVV10 took 22735 s on 16 CPU cores (Intel(R) Xeon(R) Processor).
The density of states per eV and atom, smeared by 0.1 eV, against the energy in eV from the valence top. An orbital's share counts only what lies in the atoms' spheres. Energies with no states are left out. Columns: total, N p, O p, Mn d, Sn p, up, down.
-8.0: 0.02 0.00 0.01 0.00 0.00 0.00 0.01
-6.4: 0.01 0.00 0.00 0.00 0.00 0.00 0.00
-6.2: 0.13 0.01 0.06 0.00 0.00 0.07 0.06
-6.0: 0.06 0.00 0.03 0.00 0.00 0.03 0.04
-5.8: 0.08 0.00 0.04 0.00 0.00 0.05 0.03
-5.6: 0.10 0.01 0.05 0.00 0.00 0.04 0.06
-5.0: 0.10 0.00 0.06 0.00 0.01 0.07 0.03
-4.8: 0.45 0.01 0.29 0.00 0.03 0.23 0.21
-4.6: 0.43 0.01 0.28 0.00 0.03 0.20 0.22
-4.4: 0.24 0.00 0.16 0.00 0.01 0.13 0.11
-4.2: 0.33 0.00 0.22 0.01 0.00 0.22 0.11
-4.0: 0.60 0.01 0.40 0.03 0.00 0.35 0.25
-3.8: 0.76 0.01 0.53 0.02 0.00 0.41 0.36
-3.6: 0.83 0.01 0.59 0.02 0.00 0.40 0.43
-3.4: 0.89 0.01 0.64 0.02 0.00 0.44 0.45
-3.2: 0.99 0.01 0.73 0.02 0.00 0.50 0.49
-3.0: 1.06 0.01 0.80 0.01 0.00 0.49 0.57
-2.8: 1.02 0.00 0.78 0.01 0.00 0.49 0.53
-2.6: 0.92 0.00 0.72 0.01 0.00 0.42 0.50
-2.4: 0.26 0.00 0.20 0.01 0.00 0.11 0.15
-2.2: 0.25 0.00 0.18 0.02 0.00 0.19 0.06
-2.0: 0.54 0.00 0.38 0.05 0.00 0.33 0.21
-1.8: 0.72 0.00 0.52 0.07 0.00 0.37 0.35
-1.6: 0.80 0.00 0.52 0.15 0.00 0.44 0.36
-1.4: 0.41 0.00 0.23 0.12 0.00 0.25 0.16
-1.2: 0.11 0.00 0.05 0.04 0.00 0.10 0.01
-1.0: 0.02 0.00 0.01 0.01 0.00 0.02 0.00
-0.6: 0.01 0.00 0.00 0.01 0.00 0.01 0.00
-0.4: 0.14 0.00 0.04 0.08 0.00 0.14 0.00
-0.2: 0.10 0.00 0.03 0.06 0.00 0.10 0.00
0.0: 0.13 0.00 0.04 0.08 0.00 0.13 0.00
0.2: 0.01 0.00 0.00 0.00 0.00 0.01 0.00
2.4: 0.14 0.03 0.05 0.01 0.00 0.03 0.11
2.6: 0.54 0.15 0.20 0.02 0.00 0.21 0.33
2.8: 0.69 0.21 0.27 0.02 0.00 0.38 0.31
3.0: 0.70 0.22 0.29 0.01 0.00 0.38 0.32
3.2: 0.47 0.12 0.20 0.01 0.00 0.25 0.22
3.4: 0.15 0.04 0.07 0.00 0.00 0.10 0.06
3.8: 0.08 0.00 0.00 0.06 0.00 0.00 0.08
4.0: 0.16 0.01 0.01 0.12 0.00 0.00 0.16
4.2: 0.20 0.01 0.02 0.14 0.00 0.00 0.20
4.4: 0.13 0.01 0.01 0.09 0.00 0.00 0.13
4.8: 0.01 0.00 0.00 0.01 0.00 0.00 0.01
5.0: 0.17 0.00 0.01 0.14 0.00 0.00 0.17
5.2: 0.17 0.00 0.01 0.13 0.00 0.00 0.17
5.4: 0.03 0.00 0.00 0.03 0.00 0.00 0.03
5.8: 0.01 0.00 0.00 0.00 0.00 0.01 0.00
6.0: 0.07 0.00 0.01 0.00 0.01 0.07 0.01
6.2: 0.15 0.01 0.03 0.00 0.02 0.10 0.06
6.4: 0.21 0.01 0.04 0.00 0.04 0.10 0.11
6.6: 0.28 0.02 0.05 0.00 0.06 0.13 0.15
6.8: 0.20 0.01 0.04 0.00 0.04 0.10 0.10
7.0: 0.15 0.01 0.03 0.00 0.02 0.07 0.08
7.2: 0.14 0.01 0.03 0.00 0.01 0.07 0.07
7.4: 0.19 0.01 0.04 0.00 0.01 0.11 0.08
7.6: 0.24 0.01 0.06 0.00 0.01 0.12 0.12
7.8: 0.25 0.01 0.06 0.00 0.01 0.13 0.13
8.0: 0.26 0.01 0.07 0.00 0.01 0.12 0.14
8.2: 0.24 0.01 0.06 0.00 0.01 0.12 0.12
8.4: 0.26 0.01 0.06 0.00 0.01 0.14 0.11
8.6: 0.27 0.01 0.07 0.00 0.01 0.15 0.12
8.8: 0.22 0.01 0.05 0.00 0.01 0.12 0.10
9.0: 0.22 0.01 0.05 0.00 0.01 0.11 0.11
9.2: 0.24 0.01 0.05 0.00 0.01 0.12 0.11
9.4: 0.27 0.01 0.05 0.00 0.01 0.12 0.15
9.6: 0.27 0.01 0.06 0.00 0.02 0.13 0.14
9.8: 0.31 0.02 0.07 0.00 0.02 0.16 0.15
10.0: 0.34 0.02 0.07 0.00 0.03 0.17 0.16
10.2: 0.33 0.02 0.06 0.00 0.03 0.18 0.15
10.4: 0.33 0.02 0.06 0.00 0.02 0.17 0.15
10.6: 0.36 0.02 0.06 0.00 0.02 0.17 0.18
10.8: 0.37 0.03 0.06 0.00 0.02 0.19 0.18
11.0: 0.34 0.03 0.05 0.00 0.01 0.16 0.18

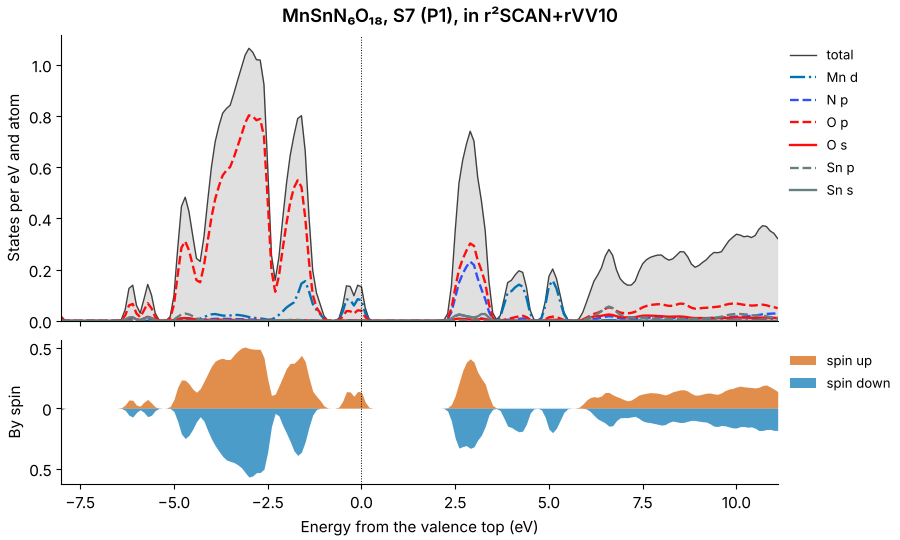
Density of states of S7, smeared by 0.1 eV. The gap on the k-mesh is 2.44 eV. The valence top has most weight on Mn d, and the conduction bottom on O p. No bands along a path were calculated for this cell of 52 atoms.
